# The electronic structure of VBSO3, state by state

The nominal charges in VBSO3 are V +5, B +3, S -2 and O -2. A search with a learned interatomic potential found its low states, of which a few were chosen to stand for the rest. The states were relaxed in DFT (VASP 6.6.1, r²SCAN+rVV10, PAW, a cutoff of 600 eV, no spin-orbit coupling and no U), keeping their symmetry. They were picked by the potential's energies, as the lowest states of the close polymorphs and of some unlike ones, so some low states are left out. The relaxations used a coarser k-mesh than the final energies and bands. Spins started parallel, so other magnetic orders weren't tried here. A structure is given by its space group, its conventional cell in Å and degrees, and one atom of each site, with its Wyckoff position and fractional coordinates. Wave vectors and meshes refer to the primitive cell that was calculated, which isn't always the one printed. An atom's neighbours are those within 1.2 times the distance of its nearest, with each distance scaled by the two atoms' covalent radii, and any within the sum of those radii.

S1, an ordered state of polymorph S2, has 24 atoms in the cell that was calculated.
Its relaxation, from the learned potential's structure, with the volume in Å³/atom, the pressure in GPa, the largest force in eV/Å and the energy in meV/atom above the last step's:
11.774 +3.11 2.264 +67.06
12.011 +1.48 2.128 +62.32
11.989 +0.79 1.355 +38.03
12.009 +1.23 1.011 +29.31
12.145 +0.94 1.050 +14.42
12.310 +0.27 0.825 +7.96
12.307 -0.53 0.409 +6.19
12.263 -0.07 0.170 +4.94
12.243 +0.38 0.184 +4.66
12.254 +0.26 0.123 +4.18
12.270 -0.01 0.063 +3.98
12.274 +0.03 0.039 +3.91
12.274 -0.03 0.198 +0.59
12.029 +1.34 0.165 +1.53
12.227 +0.11 0.102 +0.21
12.243 +0.03 0.058 +0.05
12.239 +0.09 0.036 0.00
Relaxed:
P-1; a 5.978, b 6.355, c 8.403, α 90.7, β 101.5, γ 109.6
V 2i 0.314 0.233 0.182
V 2i 0.493 0.185 0.859
B 2i 0.980 0.752 0.148
B 2i 0.142 0.684 0.818
S 2i 0.545 0.272 0.462
S 2i 0.702 0.915 0.426
O 2i 0.782 0.110 0.826
O 2i 0.384 0.820 0.886
O 2i 0.588 0.465 0.838
O 2i 0.921 0.542 0.198
O 2i 0.798 0.823 0.067
O 2i 0.026 0.221 0.233
V has 5 or 6 S/O at 1.70–2.45 Å (uncounted ones from 2.22); B has 3 O at 1.34–1.41 Å; S–S contacts of 1.97 Å.
By those neighbours, the V polyhedra share corners and edges with one another and form chains; the B polyhedra share corners with one another and form isolated groups. All the bonds between cations and anions together form sheets.

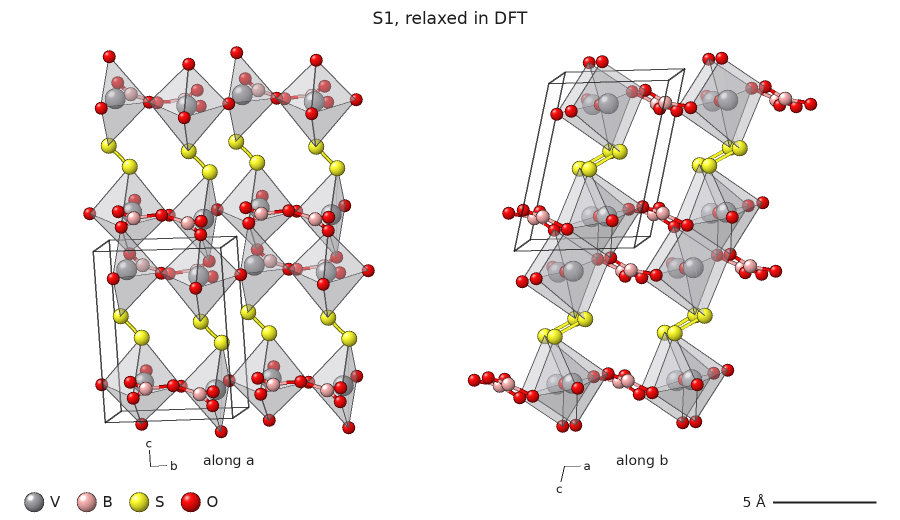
S1, relaxed in DFT, seen along a (left) and along b (right), with its conventional cell outlined. Polyhedra are drawn round V.

Volume 12.24 Å³/atom. Energy +0.2 meV/atom above DFT's lowest, where the learned potential had 0.0 above its own lowest of these.
On the final k-mesh, 4×4×3, the largest force is 0.039 eV/Å.
The gap is 0.27 eV, and direct.
The valence top lies at X in the up spin, and is 74% V d, 16% S p and 7% O p. Its inverse masses along x, y and z are 0.12, 1.86 and 0.50 per electron mass.
The conduction bottom lies at X in the up spin, and is 83% V d and 10% O p. Its inverse masses along x, y and z are 0.50, 0.87 and 0.45 per electron mass.
The net moment's size is 6.00 μB for the 24 atoms, with O -0.18 to 0.01 and V 1.31 to 1.43 in the atoms' spheres.
The relaxation and the bands in r²SCAN+rVV10 took 8303 s on 16 CPU cores (AMD EPYC), not counting earlier runs of it.
The bands nearest the valence top, in eV from it, for the up spin:
Γ: -1.11 -0.79 -0.78 -0.54 -0.46 -0.35 -0.23 -0.06 0.38 0.43 1.02 1.16 1.47 1.66 1.68 2.33
X: -1.13 -0.93 -0.84 -0.58 -0.44 -0.29 -0.19 0.02 0.29 0.45 1.08 1.09 1.43 1.67 1.69 2.48
Y: -1.84 -0.89 -0.77 -0.63 -0.51 -0.25 -0.23 -0.14 0.48 0.49 1.03 1.11 1.66 1.68 2.10 2.17
Z: -1.43 -1.14 -0.79 -0.61 -0.50 -0.40 -0.25 -0.16 0.54 0.64 1.02 1.16 1.45 1.68 1.69 2.38
R_2: -1.23 -1.06 -0.81 -0.78 -0.42 -0.28 -0.24 -0.17 0.55 0.55 1.02 1.08 1.56 1.65 2.02 2.29
T_2: -1.49 -1.25 -0.90 -0.63 -0.40 -0.32 -0.25 -0.15 0.52 0.59 1.00 1.08 1.61 1.62 2.06 2.41
U_2: -1.29 -1.07 -0.79 -0.65 -0.53 -0.36 -0.30 -0.01 0.53 0.59 1.08 1.09 1.38 1.68 1.70 2.49
V_2: -1.73 -0.89 -0.82 -0.74 -0.36 -0.30 -0.28 -0.11 0.47 0.52 1.03 1.11 1.63 1.68 1.97 2.29
0.5 of the way from Γ to X: -1.11 -0.95 -0.74 -0.59 -0.39 -0.34 -0.21 -0.03 0.34 0.44 1.04 1.13 1.45 1.66 1.69 2.38
0.5 of the way from Y to Γ: -1.69 -0.80 -0.77 -0.58 -0.46 -0.29 -0.22 -0.17 0.42 0.48 1.04 1.09 1.65 1.68 1.90 2.33
0.5 of the way from Γ to Z: -1.12 -1.02 -0.78 -0.57 -0.49 -0.38 -0.21 -0.10 0.46 0.54 1.02 1.16 1.45 1.67 1.69 2.35
0.5 of the way from R_2 to Γ: -1.58 -0.94 -0.77 -0.59 -0.38 -0.35 -0.21 -0.16 0.48 0.49 1.04 1.08 1.61 1.68 1.89 2.33
0.5 of the way from Γ to T_2: -1.59 -0.98 -0.81 -0.59 -0.39 -0.27 -0.24 -0.19 0.45 0.52 1.02 1.08 1.63 1.66 1.91 2.41
0.5 of the way from U_2 to Γ: -1.12 -1.02 -0.73 -0.61 -0.49 -0.36 -0.25 -0.03 0.46 0.52 1.05 1.13 1.43 1.66 1.70 2.37
0.5 of the way from Γ to V_2: -1.61 -0.95 -0.77 -0.66 -0.36 -0.26 -0.24 -0.15 0.40 0.48 1.01 1.11 1.63 1.68 1.89 2.35
The bands nearest the valence top, in eV from it, for the down spin:
Γ: -3.04 -2.96 -2.22 -2.03 -1.82 -1.80 -0.79 -0.54 0.80 1.41 1.54 1.83 2.30 2.42 2.47 2.50
X: -2.99 -2.98 -2.24 -2.07 -1.71 -1.54 -0.85 -0.55 0.85 1.39 1.55 1.91 2.10 2.30 2.31 2.64
Y: -2.94 -2.86 -2.43 -2.36 -2.32 -1.83 -1.67 -0.54 1.40 1.61 1.65 1.73 2.09 2.37 2.43 2.50
Z: -3.15 -2.87 -2.34 -2.21 -1.70 -1.36 -1.28 -0.73 0.77 1.42 1.66 1.91 2.27 2.34 2.54 2.54
R_2: -2.74 -2.64 -2.62 -2.46 -2.31 -1.67 -1.07 -0.92 1.49 1.65 1.72 1.85 1.92 2.34 2.42 2.56
T_2: -2.71 -2.63 -2.60 -2.45 -2.33 -1.62 -1.31 -1.06 1.57 1.62 1.63 1.75 2.14 2.41 2.48 2.48
U_2: -3.19 -3.16 -2.34 -2.22 -1.74 -1.21 -1.09 -0.70 0.80 1.49 1.63 1.88 2.22 2.32 2.40 2.64
V_2: -2.85 -2.84 -2.44 -2.37 -2.27 -1.64 -1.62 -0.56 1.56 1.60 1.62 1.79 1.90 2.25 2.28 2.55
0.5 of the way from Γ to X: -3.02 -2.96 -2.23 -2.04 -1.76 -1.66 -0.81 -0.56 0.83 1.40 1.54 1.87 2.19 2.37 2.39 2.60
0.5 of the way from Y to Γ: -3.04 -2.91 -2.31 -2.17 -1.92 -1.76 -1.52 -0.56 1.28 1.46 1.59 1.74 2.23 2.40 2.44 2.50
0.5 of the way from Γ to Z: -3.18 -2.93 -2.29 -2.12 -1.82 -1.59 -0.87 -0.71 0.78 1.42 1.59 1.87 2.27 2.44 2.49 2.53
0.5 of the way from R_2 to Γ: -2.96 -2.86 -2.33 -2.19 -1.82 -1.64 -1.38 -0.72 1.24 1.55 1.66 1.81 2.12 2.39 2.48 2.56
0.5 of the way from Γ to T_2: -2.95 -2.84 -2.32 -2.17 -1.89 -1.67 -1.41 -0.76 1.27 1.57 1.62 1.71 2.24 2.43 2.49 2.53
0.5 of the way from U_2 to Γ: -3.15 -3.08 -2.29 -2.12 -1.77 -1.53 -0.85 -0.69 0.81 1.41 1.59 1.89 2.19 2.41 2.42 2.62
0.5 of the way from Γ to V_2: -3.07 -2.94 -2.31 -2.16 -1.85 -1.72 -1.48 -0.58 1.29 1.43 1.59 1.79 2.17 2.28 2.37 2.56
The density of states per eV and atom, smeared by 0.1 eV, against the energy in eV from the valence top. An orbital's share counts only what lies in the atoms' spheres. Energies with no states are left out. Columns: total, B p, O p, S p, V d, up, down.
-8.0: 0.22 0.02 0.13 0.00 0.01 0.11 0.11
-7.8: 0.35 0.04 0.20 0.00 0.02 0.20 0.15
-7.6: 0.49 0.06 0.28 0.00 0.02 0.25 0.25
-7.4: 0.49 0.06 0.27 0.00 0.02 0.25 0.25
-7.2: 0.45 0.05 0.25 0.00 0.03 0.23 0.22
-7.0: 0.36 0.04 0.20 0.00 0.02 0.16 0.20
-6.8: 0.30 0.03 0.16 0.01 0.02 0.16 0.15
-6.6: 0.39 0.03 0.20 0.01 0.02 0.20 0.19
-6.4: 0.47 0.03 0.26 0.01 0.05 0.28 0.20
-6.2: 0.57 0.03 0.32 0.01 0.07 0.26 0.31
-6.0: 0.42 0.02 0.22 0.01 0.04 0.20 0.23
-5.8: 0.40 0.01 0.20 0.01 0.03 0.19 0.21
-5.6: 0.52 0.01 0.24 0.03 0.03 0.26 0.26
-5.4: 0.56 0.01 0.24 0.04 0.03 0.30 0.26
-5.2: 0.71 0.01 0.30 0.06 0.04 0.37 0.34
-5.0: 0.71 0.01 0.31 0.06 0.04 0.34 0.37
-4.8: 0.66 0.01 0.32 0.04 0.04 0.33 0.33
-4.6: 0.71 0.01 0.36 0.04 0.05 0.36 0.35
-4.4: 0.77 0.01 0.43 0.03 0.05 0.37 0.40
-4.2: 0.72 0.01 0.40 0.03 0.04 0.36 0.37
-4.0: 0.61 0.01 0.34 0.03 0.04 0.32 0.29
-3.8: 0.65 0.01 0.37 0.03 0.04 0.35 0.30
-3.6: 0.70 0.01 0.41 0.03 0.04 0.34 0.36
-3.4: 0.65 0.00 0.38 0.03 0.03 0.31 0.34
-3.2: 0.56 0.00 0.32 0.03 0.03 0.25 0.31
-3.0: 0.41 0.00 0.27 0.01 0.02 0.19 0.22
-2.8: 0.26 0.00 0.17 0.01 0.01 0.12 0.14
-2.6: 0.19 0.00 0.12 0.01 0.01 0.10 0.09
-2.4: 0.45 0.00 0.29 0.02 0.02 0.24 0.21
-2.2: 0.33 0.00 0.21 0.01 0.01 0.15 0.18
-2.0: 0.22 0.00 0.05 0.04 0.01 0.16 0.06
-1.8: 0.38 0.00 0.03 0.09 0.02 0.20 0.18
-1.6: 0.26 0.00 0.02 0.06 0.02 0.10 0.16
-1.4: 0.18 0.00 0.01 0.04 0.02 0.08 0.10
-1.2: 0.16 0.00 0.01 0.03 0.02 0.09 0.07
-1.0: 0.21 0.00 0.01 0.04 0.07 0.16 0.06
-0.8: 0.34 0.00 0.02 0.04 0.16 0.24 0.10
-0.6: 0.31 0.00 0.02 0.03 0.16 0.22 0.09
-0.4: 0.35 0.00 0.03 0.01 0.24 0.34 0.01
-0.2: 0.37 0.00 0.03 0.01 0.25 0.37 0.00
0.0: 0.09 0.00 0.01 0.01 0.05 0.09 0.00
0.2: 0.01 0.00 0.00 0.00 0.01 0.01 0.00
0.4: 0.18 0.00 0.02 0.00 0.13 0.18 0.00
0.6: 0.22 0.00 0.02 0.00 0.15 0.21 0.01
0.8: 0.07 0.00 0.01 0.01 0.02 0.03 0.04
1.0: 0.26 0.00 0.05 0.01 0.16 0.25 0.01
1.2: 0.23 0.00 0.03 0.02 0.12 0.15 0.08
1.4: 0.22 0.00 0.01 0.02 0.12 0.06 0.16
1.6: 0.60 0.00 0.06 0.02 0.40 0.29 0.31
1.8: 0.38 0.00 0.03 0.02 0.23 0.19 0.20
2.0: 0.20 0.00 0.01 0.02 0.11 0.08 0.12
2.2: 0.28 0.00 0.01 0.01 0.18 0.09 0.20
2.4: 0.52 0.01 0.03 0.01 0.35 0.19 0.33
2.6: 0.51 0.01 0.04 0.01 0.35 0.17 0.34
2.8: 0.48 0.01 0.03 0.01 0.32 0.19 0.28
3.0: 0.55 0.01 0.04 0.01 0.37 0.18 0.37
3.2: 0.69 0.01 0.06 0.02 0.46 0.22 0.46
3.4: 0.55 0.01 0.05 0.02 0.36 0.18 0.36
3.6: 0.40 0.01 0.03 0.02 0.21 0.15 0.25
3.8: 0.39 0.01 0.04 0.02 0.21 0.12 0.27
4.0: 0.39 0.01 0.04 0.02 0.20 0.14 0.25
4.2: 0.27 0.01 0.03 0.02 0.12 0.14 0.13
4.4: 0.23 0.01 0.03 0.02 0.07 0.15 0.07
4.6: 0.26 0.02 0.02 0.03 0.06 0.14 0.13
4.8: 0.21 0.01 0.02 0.02 0.06 0.03 0.18
5.0: 0.18 0.01 0.03 0.01 0.07 0.04 0.15
5.2: 0.23 0.03 0.04 0.01 0.06 0.12 0.11
5.4: 0.21 0.03 0.04 0.01 0.03 0.10 0.10
5.6: 0.23 0.02 0.05 0.00 0.03 0.11 0.12
5.8: 0.17 0.02 0.04 0.00 0.03 0.05 0.12
6.0: 0.11 0.02 0.02 0.00 0.01 0.05 0.06
6.2: 0.20 0.06 0.03 0.00 0.01 0.13 0.07
6.4: 0.14 0.04 0.02 0.00 0.01 0.03 0.11
6.6: 0.07 0.01 0.01 0.00 0.00 0.04 0.04
6.8: 0.16 0.02 0.02 0.00 0.01 0.10 0.06
7.0: 0.26 0.02 0.03 0.01 0.01 0.14 0.12
7.2: 0.25 0.02 0.03 0.01 0.01 0.13 0.12
7.4: 0.26 0.02 0.02 0.01 0.01 0.13 0.13
7.6: 0.25 0.02 0.02 0.01 0.01 0.12 0.12
7.8: 0.26 0.03 0.02 0.01 0.01 0.13 0.13

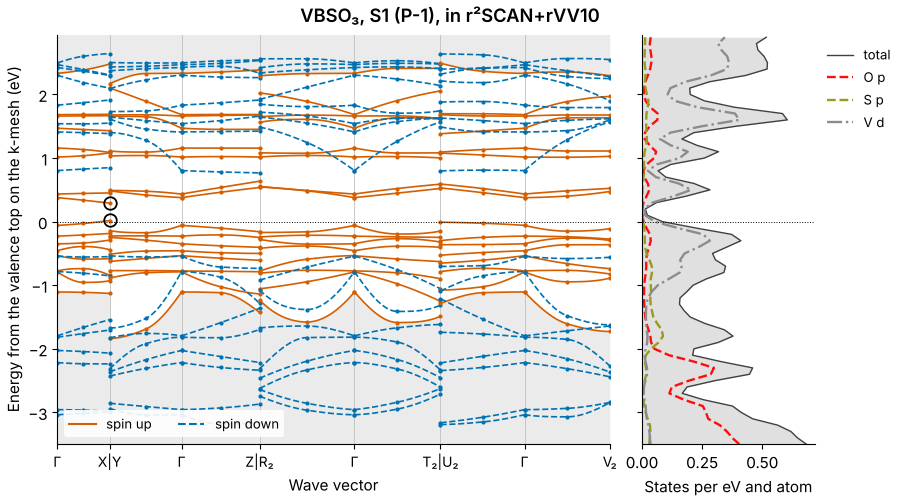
Bands and density of states of S1, in its cell of 24 atoms. The gap is 0.27 eV and direct. The valence top lies at X with most weight on V d, and the conduction bottom at X with most on V d. Dots are calculated levels and lines join them in order of energy; only 16 bands round the valence top were kept for each spin, and any others lie in the grey areas. Rings mark the band edges.

S11, an ordered state, has 48 atoms in the cell that was calculated.
Its relaxation, from the learned potential's structure, with the volume in Å³/atom, the pressure in GPa, the largest force in eV/Å and the energy in meV/atom above the last step's:
12.199 +1.88 1.161 +39.53
12.373 +1.11 1.112 +40.15
12.185 +1.61 1.170 +33.67
12.133 +1.83 2.694 +26.18
12.151 +1.56 2.233 +24.98
12.374 +0.01 1.536 +17.52
12.262 -0.07 1.786 +13.13
12.293 -0.67 1.897 +10.16
12.307 -1.34 1.327 +11.11
12.307 -0.42 0.796 +4.34
12.262 +0.30 0.957 +3.70
12.287 +0.06 0.633 +2.48
12.253 +0.18 0.528 +1.86
12.292 -0.48 0.853 +2.58
12.253 +0.28 0.574 +1.41
12.242 -0.18 0.531 +1.27
12.242 -0.19 0.531 +1.27
12.462 -1.35 0.548 +1.99
12.221 +0.30 1.419 +1.43
12.276 -0.10 1.185 +1.75
12.351 -0.33 0.429 +0.86
12.180 +0.78 0.647 +1.10
12.281 -0.24 0.327 +0.35
12.251 +0.12 0.149 +0.07
12.272 +0.14 0.072 +0.04
12.290 -0.01 0.077 +0.02
12.293 -0.01 0.070 +0.03
12.296 -0.08 0.064 +0.03
12.281 -0.01 0.038 0.00
Relaxed:
P1; a 7.148, b 8.552, c 10.065, α 97.3, β 92.8, γ 104.2
V 0.364 0.680 0.047
V 0.906 0.357 0.657
V 0.796 0.320 0.958
V 0.246 0.639 0.349
V 0.861 0.676 0.546
V 0.410 0.358 0.156
V 0.290 0.316 0.459
V 0.752 0.645 0.849
B 0.453 0.649 0.616
B 0.975 0.311 0.226
B 0.702 0.348 0.385
B 0.181 0.677 0.771
B 0.951 0.644 0.119
B 0.484 0.328 0.728
B 0.206 0.358 0.888
B 0.676 0.683 0.280
S 0.993 0.954 0.675
S 0.953 0.921 0.863
S 0.623 0.060 0.826
S 0.262 0.064 0.111
S 0.486 0.970 0.133
S 0.393 0.932 0.396
S 0.171 0.027 0.369
S 0.716 0.071 0.643
O 0.515 0.331 0.338
O 0.168 0.378 0.283
O 0.639 0.665 0.667
O 0.596 0.337 0.065
O 0.988 0.607 0.714
O 0.328 0.712 0.690
O 0.387 0.566 0.489
O 0.219 0.708 0.903
O 0.768 0.428 0.512
O 0.576 0.675 0.946
O 0.942 0.267 0.092
O 0.827 0.290 0.306
O 0.019 0.331 0.836
O 0.679 0.398 0.782
O 0.138 0.666 0.168
O 0.086 0.322 0.557
O 0.482 0.618 0.225
O 0.820 0.696 0.196
O 0.890 0.566 0.990
O 0.717 0.734 0.412
O 0.267 0.433 0.016
O 0.058 0.662 0.443
O 0.443 0.280 0.596
O 0.339 0.313 0.810
V has 5 or 6 S/O at 1.68–2.50 Å (uncounted ones from 2.23); B has 3 O at 1.33–1.42 Å; S–S contacts of 1.97–1.99 Å.
By those neighbours, the V polyhedra share corners and edges with one another and form chains; the B polyhedra share corners with one another and form isolated groups. All the bonds between cations and anions together form sheets.

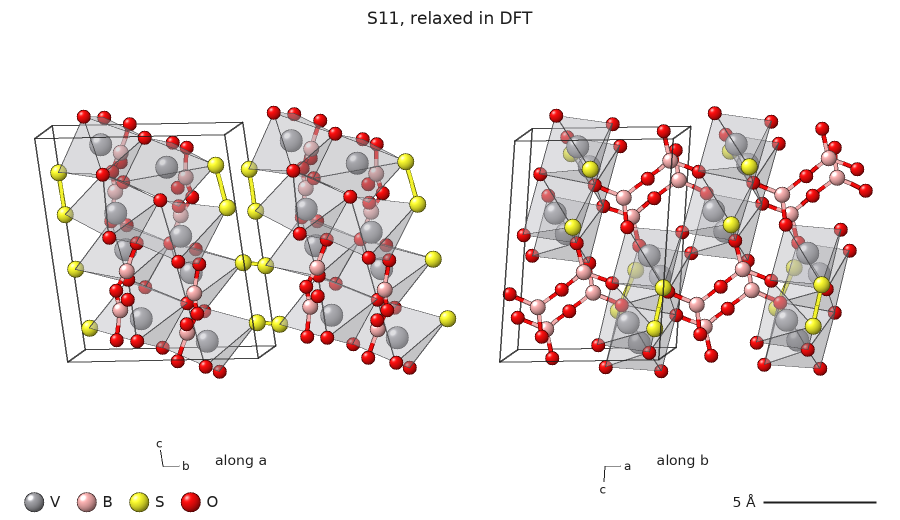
S11, relaxed in DFT, seen along a (left) and along b (right), with its conventional cell outlined. Polyhedra are drawn round V.

Volume 12.28 Å³/atom. Energy +9.0 meV/atom above DFT's lowest, where the learned potential had +9.2 above its own lowest of these.
On the final k-mesh, 4×3×3, the largest force is 0.039 eV/Å.
The gap is 0.32 eV, and the smallest direct one 0.37 eV.
The valence top lies at k = (0.500, 0.000, 0.000) in the calculated cell's axes in the up spin, and is 81% V d, 12% O p and 4% S p. Its inverse masses along x, y and z are 0.09, 0.04 and 0.06 per electron mass.
The conduction bottom lies at k = (0.000, 0.333, 0.000) in the calculated cell's axes in the up spin, and is 84% V d and 10% O p. Its inverse masses along x, y and z are 0.49, 0.06 and 0.34 per electron mass.
The net moment's size is 12.00 μB for the 48 atoms, with O -0.20 to 0.02 and V 1.23 to 1.48 in the atoms' spheres.
The relaxation and the bands in r²SCAN+rVV10 took 12368 s on 16 CPU cores (AMD EPYC), not counting earlier runs of it.
The density of states per eV and atom, smeared by 0.1 eV, against the energy in eV from the valence top. An orbital's share counts only what lies in the atoms' spheres. Energies with no states are left out. Columns: total, B p, O p, S p, V d, up, down.
-8.0: 0.24 0.03 0.14 0.00 0.01 0.11 0.13
-7.8: 0.31 0.04 0.17 0.00 0.02 0.18 0.13
-7.6: 0.49 0.06 0.27 0.00 0.02 0.24 0.24
-7.4: 0.50 0.06 0.28 0.00 0.02 0.25 0.25
-7.2: 0.47 0.06 0.26 0.00 0.03 0.24 0.23
-7.0: 0.34 0.04 0.19 0.00 0.02 0.15 0.18
-6.8: 0.31 0.03 0.16 0.01 0.02 0.16 0.15
-6.6: 0.39 0.03 0.20 0.01 0.02 0.20 0.19
-6.4: 0.42 0.03 0.22 0.01 0.04 0.23 0.18
-6.2: 0.54 0.02 0.29 0.01 0.06 0.27 0.27
-6.0: 0.51 0.02 0.26 0.02 0.05 0.24 0.27
-5.8: 0.44 0.01 0.20 0.02 0.03 0.21 0.23
-5.6: 0.51 0.01 0.23 0.03 0.03 0.26 0.25
-5.4: 0.61 0.01 0.26 0.04 0.04 0.32 0.29
-5.2: 0.66 0.01 0.28 0.05 0.04 0.33 0.33
-5.0: 0.66 0.01 0.29 0.05 0.04 0.32 0.34
-4.8: 0.65 0.01 0.32 0.04 0.04 0.33 0.33
-4.6: 0.66 0.01 0.35 0.03 0.04 0.33 0.33
-4.4: 0.75 0.01 0.41 0.03 0.05 0.37 0.39
-4.2: 0.68 0.01 0.39 0.03 0.04 0.34 0.34
-4.0: 0.66 0.01 0.37 0.03 0.04 0.34 0.32
-3.8: 0.67 0.01 0.39 0.03 0.04 0.35 0.33
-3.6: 0.69 0.01 0.42 0.02 0.04 0.34 0.36
-3.4: 0.56 0.00 0.34 0.02 0.03 0.26 0.30
-3.2: 0.56 0.00 0.31 0.04 0.02 0.27 0.29
-3.0: 0.46 0.00 0.26 0.03 0.02 0.21 0.25
-2.8: 0.33 0.00 0.21 0.01 0.01 0.15 0.18
-2.6: 0.17 0.00 0.12 0.00 0.01 0.09 0.09
-2.4: 0.32 0.00 0.22 0.00 0.02 0.18 0.14
-2.2: 0.38 0.00 0.24 0.02 0.02 0.20 0.18
-2.0: 0.38 0.00 0.13 0.05 0.02 0.21 0.17
-1.8: 0.32 0.00 0.05 0.07 0.02 0.15 0.16
-1.6: 0.30 0.00 0.02 0.07 0.02 0.16 0.14
-1.4: 0.28 0.00 0.02 0.07 0.02 0.11 0.16
-1.2: 0.15 0.00 0.01 0.04 0.02 0.07 0.08
-1.0: 0.17 0.00 0.01 0.03 0.05 0.11 0.05
-0.8: 0.25 0.00 0.02 0.02 0.13 0.20 0.05
-0.6: 0.31 0.00 0.02 0.02 0.18 0.25 0.06
-0.4: 0.36 0.00 0.03 0.02 0.23 0.33 0.04
-0.2: 0.31 0.00 0.03 0.01 0.21 0.31 0.00
0.0: 0.16 0.00 0.02 0.01 0.11 0.16 0.00
0.2: 0.02 0.00 0.00 0.00 0.01 0.02 0.00
0.4: 0.14 0.00 0.01 0.00 0.10 0.14 0.00
0.6: 0.16 0.00 0.02 0.00 0.12 0.16 0.00
0.8: 0.11 0.00 0.01 0.00 0.07 0.11 0.00
1.0: 0.21 0.00 0.03 0.01 0.11 0.17 0.04
1.2: 0.31 0.00 0.04 0.02 0.16 0.20 0.11
1.4: 0.25 0.00 0.03 0.01 0.15 0.10 0.15
1.6: 0.51 0.00 0.06 0.02 0.33 0.32 0.19
1.8: 0.34 0.00 0.03 0.02 0.21 0.15 0.19
2.0: 0.29 0.00 0.01 0.02 0.17 0.07 0.22
2.2: 0.39 0.00 0.02 0.02 0.24 0.13 0.26
2.4: 0.48 0.01 0.03 0.01 0.32 0.19 0.28
2.6: 0.50 0.01 0.04 0.01 0.34 0.18 0.32
2.8: 0.49 0.01 0.03 0.02 0.33 0.16 0.33
3.0: 0.60 0.01 0.04 0.02 0.39 0.22 0.38
3.2: 0.58 0.01 0.05 0.02 0.37 0.20 0.38
3.4: 0.56 0.01 0.05 0.02 0.35 0.20 0.36
3.6: 0.46 0.01 0.04 0.03 0.27 0.17 0.29
3.8: 0.32 0.01 0.03 0.02 0.19 0.06 0.26
4.0: 0.40 0.01 0.05 0.02 0.22 0.15 0.25
4.2: 0.28 0.01 0.03 0.02 0.14 0.15 0.13
4.4: 0.18 0.01 0.02 0.02 0.05 0.14 0.05
4.6: 0.29 0.02 0.03 0.03 0.08 0.13 0.16
4.8: 0.22 0.01 0.02 0.02 0.08 0.04 0.17
5.0: 0.15 0.01 0.02 0.01 0.06 0.01 0.14
5.2: 0.19 0.02 0.03 0.00 0.06 0.09 0.11
5.4: 0.21 0.03 0.04 0.00 0.03 0.12 0.08
5.6: 0.26 0.03 0.05 0.00 0.03 0.13 0.13
5.8: 0.20 0.02 0.04 0.00 0.03 0.07 0.13
6.0: 0.17 0.03 0.03 0.00 0.02 0.08 0.09
6.2: 0.18 0.05 0.03 0.00 0.02 0.09 0.09
6.4: 0.14 0.03 0.02 0.00 0.01 0.05 0.09
6.6: 0.15 0.02 0.02 0.00 0.01 0.07 0.08
6.8: 0.20 0.02 0.03 0.00 0.01 0.12 0.09
7.0: 0.23 0.02 0.03 0.01 0.01 0.12 0.11
7.2: 0.27 0.02 0.03 0.01 0.01 0.14 0.13

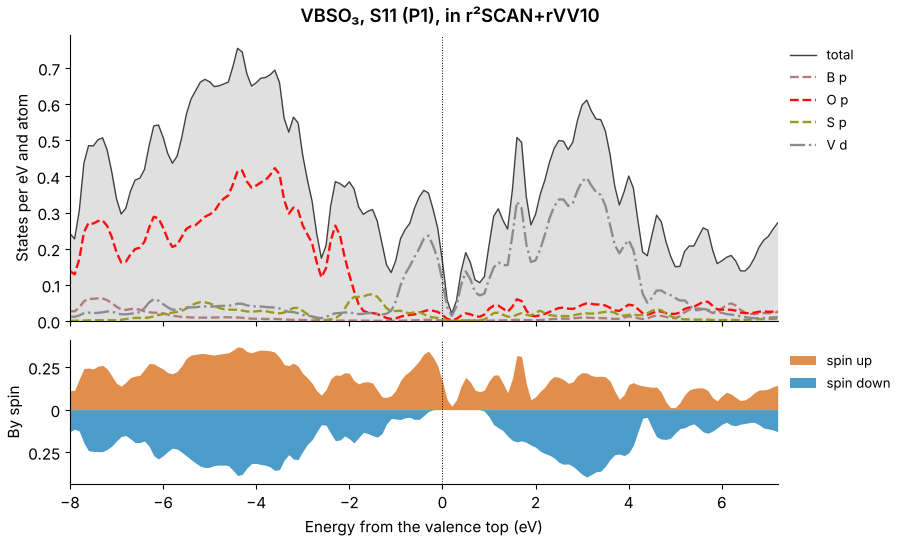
Density of states of S11, smeared by 0.1 eV. The gap on the k-mesh is 0.32 eV. The valence top has most weight on V d, and the conduction bottom on V d. No bands along a path were calculated for this cell of 48 atoms.

S12, an ordered state, has 48 atoms in the cell that was calculated.
Its relaxation, from the learned potential's structure, with the volume in Å³/atom, the pressure in GPa, the largest force in eV/Å and the energy in meV/atom above the last step's:
12.152 +1.89 1.189 +38.56
12.330 +0.98 1.110 +38.72
12.051 +2.02 1.093 +28.70
12.071 +1.83 1.307 +22.32
12.096 +1.47 1.027 +18.00
12.268 +0.21 1.255 +14.16
12.377 -1.07 1.353 +9.04
12.319 -0.83 0.972 +5.90
12.278 -0.18 0.465 +2.11
12.325 -0.19 0.533 +2.68
12.227 +1.18 0.981 +3.44
12.337 -0.54 0.399 +1.20
12.337 -0.53 0.401 +1.20
12.132 +0.56 0.413 +1.62
12.270 +0.14 0.229 +0.43
12.259 +0.15 0.093 +0.10
12.282 -0.05 0.089 +0.05
12.271 +0.13 0.053 +0.01
12.284 +0.02 0.033 0.00
Relaxed:
P-1; a 7.150, b 8.558, c 10.061, α 97.2, β 92.8, γ 104.4
V 2i 0.037 0.182 0.794
V 2i 0.577 0.856 0.404
V 2i 0.468 0.823 0.706
V 2i 0.918 0.140 0.097
B 2i 0.124 0.145 0.363
B 2i 0.649 0.813 0.974
B 2i 0.375 0.851 0.133
B 2i 0.849 0.175 0.520
S 2i 0.685 0.448 0.424
S 2i 0.617 0.424 0.610
S 2i 0.935 0.566 0.857
S 2i 0.158 0.472 0.882
O 2i 0.188 0.832 0.084
O 2i 0.842 0.880 0.029
O 2i 0.310 0.166 0.416
O 2i 0.269 0.840 0.812
O 2i 0.655 0.105 0.466
O 2i 0.994 0.201 0.438
O 2i 0.061 0.066 0.236
O 2i 0.890 0.215 0.653
O 2i 0.438 0.930 0.262
O 2i 0.245 0.176 0.694
O 2i 0.611 0.766 0.840
O 2i 0.502 0.795 0.056
V has 5 or 6 S/O at 1.69–2.48 Å (uncounted ones from 2.21); B has 3 O at 1.33–1.42 Å; S–S contacts of 1.97–1.98 Å.
By those neighbours, the V polyhedra share corners and edges with one another and form chains; the B polyhedra share corners with one another and form isolated groups. All the bonds between cations and anions together form sheets.

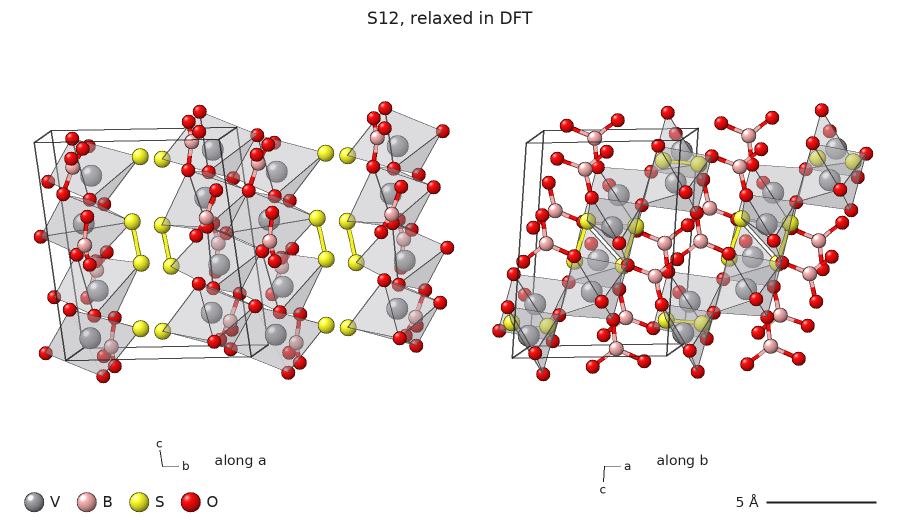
S12, relaxed in DFT, seen along a (left) and along b (right), with its conventional cell outlined. Polyhedra are drawn round V.

Volume 12.28 Å³/atom. Energy +9.3 meV/atom above DFT's lowest, where the learned potential had +9.6 above its own lowest of these.
On the final k-mesh, 4×3×3, the largest force is 0.035 eV/Å.
The gap is 0.40 eV, and the smallest direct one 0.44 eV.
The valence top lies at k = (0.500, 0.000, 0.333) in the calculated cell's axes in the up spin, and is 81% V d, 10% O p and 5% S p. Its inverse masses along x, y and z are 0.10, 0.09 and 0.13 per electron mass.
The conduction bottom lies at k = (0.000, 0.333, 0.000) in the calculated cell's axes in the up spin, and is 82% V d and 11% O p. Its inverse masses along x, y and z are 0.59, 0.05 and 0.48 per electron mass.
The net moment's size is 12.00 μB for the 48 atoms, with O -0.20 to 0.01 and V 1.27 to 1.44 in the atoms' spheres.
The relaxation and the bands in r²SCAN+rVV10 took 9889 s on 16 CPU cores (AMD EPYC), not counting earlier runs of it.
The density of states per eV and atom, smeared by 0.1 eV, against the energy in eV from the valence top. An orbital's share counts only what lies in the atoms' spheres. Energies with no states are left out. Columns: total, B p, O p, S p, V d, up, down.
-8.0: 0.24 0.03 0.14 0.00 0.01 0.11 0.13
-7.8: 0.26 0.03 0.15 0.00 0.01 0.15 0.11
-7.6: 0.48 0.06 0.27 0.00 0.02 0.25 0.24
-7.4: 0.49 0.06 0.27 0.00 0.02 0.25 0.24
-7.2: 0.50 0.06 0.28 0.00 0.03 0.25 0.24
-7.0: 0.35 0.04 0.20 0.00 0.02 0.16 0.19
-6.8: 0.30 0.03 0.16 0.00 0.02 0.15 0.15
-6.6: 0.38 0.03 0.20 0.01 0.02 0.20 0.19
-6.4: 0.40 0.03 0.21 0.01 0.03 0.22 0.18
-6.2: 0.54 0.02 0.29 0.01 0.06 0.28 0.26
-6.0: 0.52 0.02 0.28 0.01 0.05 0.23 0.29
-5.8: 0.42 0.01 0.20 0.02 0.03 0.20 0.22
-5.6: 0.49 0.01 0.22 0.03 0.03 0.24 0.25
-5.4: 0.59 0.01 0.26 0.04 0.04 0.31 0.28
-5.2: 0.66 0.01 0.27 0.05 0.04 0.33 0.32
-5.0: 0.68 0.01 0.30 0.05 0.04 0.33 0.35
-4.8: 0.66 0.01 0.32 0.04 0.04 0.33 0.33
-4.6: 0.66 0.01 0.34 0.03 0.04 0.33 0.33
-4.4: 0.75 0.01 0.41 0.03 0.05 0.37 0.39
-4.2: 0.70 0.01 0.39 0.03 0.04 0.35 0.35
-4.0: 0.66 0.01 0.38 0.03 0.04 0.34 0.32
-3.8: 0.68 0.01 0.40 0.03 0.04 0.35 0.33
-3.6: 0.70 0.01 0.43 0.02 0.04 0.34 0.36
-3.4: 0.56 0.00 0.34 0.02 0.03 0.27 0.30
-3.2: 0.54 0.00 0.30 0.03 0.02 0.26 0.28
-3.0: 0.49 0.00 0.27 0.03 0.02 0.23 0.26
-2.8: 0.36 0.00 0.23 0.01 0.01 0.17 0.19
-2.6: 0.18 0.00 0.13 0.00 0.01 0.09 0.09
-2.4: 0.29 0.00 0.20 0.00 0.02 0.16 0.13
-2.2: 0.39 0.00 0.25 0.01 0.02 0.21 0.18
-2.0: 0.36 0.00 0.14 0.05 0.02 0.21 0.16
-1.8: 0.32 0.00 0.05 0.07 0.02 0.15 0.16
-1.6: 0.31 0.00 0.02 0.07 0.02 0.16 0.15
-1.4: 0.28 0.00 0.02 0.07 0.02 0.13 0.14
-1.2: 0.18 0.00 0.01 0.04 0.02 0.07 0.11
-1.0: 0.15 0.00 0.01 0.03 0.04 0.10 0.05
-0.8: 0.25 0.00 0.01 0.03 0.12 0.19 0.05
-0.6: 0.29 0.00 0.02 0.02 0.17 0.24 0.05
-0.4: 0.33 0.00 0.02 0.02 0.20 0.28 0.05
-0.2: 0.37 0.00 0.03 0.01 0.25 0.36 0.00
0.0: 0.21 0.00 0.02 0.01 0.14 0.21 0.00
0.2: 0.01 0.00 0.00 0.00 0.01 0.01 0.00
0.4: 0.07 0.00 0.01 0.00 0.05 0.07 0.00
0.6: 0.27 0.00 0.03 0.00 0.19 0.27 0.00
0.8: 0.08 0.00 0.01 0.00 0.05 0.07 0.00
1.0: 0.13 0.00 0.02 0.01 0.06 0.09 0.04
1.2: 0.41 0.00 0.06 0.03 0.22 0.30 0.12
1.4: 0.15 0.00 0.01 0.01 0.08 0.05 0.09
1.6: 0.47 0.00 0.06 0.02 0.31 0.29 0.18
1.8: 0.47 0.00 0.04 0.02 0.30 0.20 0.27
2.0: 0.28 0.00 0.01 0.03 0.15 0.08 0.20
2.2: 0.31 0.00 0.02 0.02 0.19 0.09 0.21
2.4: 0.49 0.01 0.03 0.01 0.33 0.19 0.31
2.6: 0.50 0.01 0.04 0.01 0.34 0.19 0.31
2.8: 0.44 0.01 0.03 0.01 0.29 0.14 0.30
3.0: 0.57 0.01 0.04 0.02 0.37 0.22 0.35
3.2: 0.63 0.01 0.05 0.02 0.42 0.22 0.41
3.4: 0.58 0.01 0.05 0.02 0.37 0.17 0.41
3.6: 0.44 0.01 0.03 0.02 0.25 0.17 0.26
3.8: 0.35 0.01 0.03 0.02 0.19 0.09 0.26
4.0: 0.39 0.01 0.04 0.02 0.22 0.12 0.27
4.2: 0.33 0.01 0.04 0.02 0.16 0.16 0.17
4.4: 0.19 0.01 0.02 0.02 0.07 0.15 0.04
4.6: 0.28 0.01 0.03 0.03 0.08 0.13 0.14
4.8: 0.23 0.01 0.02 0.02 0.07 0.05 0.17
5.0: 0.16 0.01 0.02 0.01 0.07 0.01 0.15
5.2: 0.19 0.02 0.03 0.01 0.06 0.07 0.11
5.4: 0.22 0.03 0.04 0.00 0.03 0.13 0.09
5.6: 0.28 0.04 0.06 0.00 0.03 0.14 0.14
5.8: 0.19 0.02 0.04 0.00 0.03 0.06 0.12
6.0: 0.14 0.03 0.03 0.00 0.02 0.06 0.08
6.2: 0.17 0.05 0.03 0.00 0.02 0.10 0.08
6.4: 0.15 0.04 0.03 0.00 0.01 0.06 0.09
6.6: 0.14 0.02 0.02 0.00 0.01 0.06 0.08
6.8: 0.18 0.02 0.02 0.00 0.01 0.11 0.07
7.0: 0.25 0.02 0.03 0.01 0.01 0.13 0.12

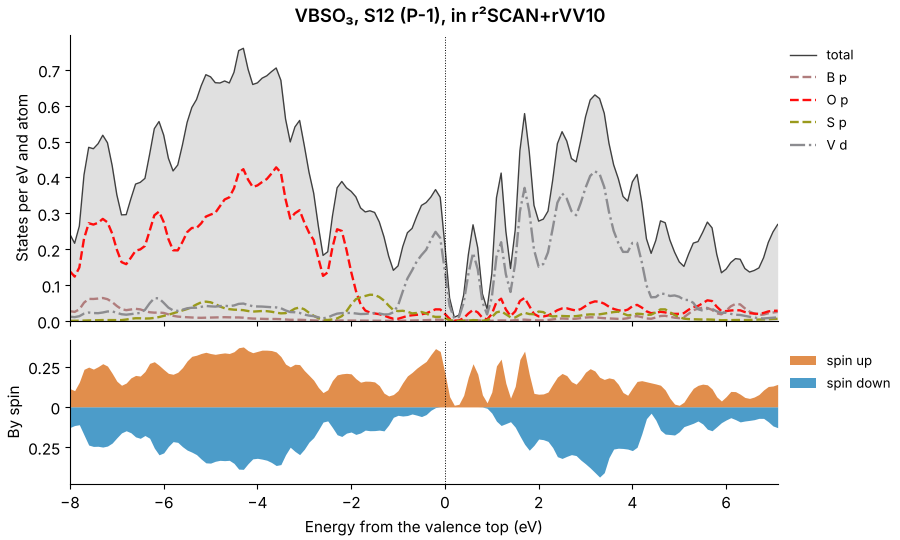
Density of states of S12, smeared by 0.1 eV. The gap on the k-mesh is 0.40 eV. The valence top has most weight on V d, and the conduction bottom on V d. No bands along a path were calculated for this cell of 48 atoms.

S13, an ordered state, has 48 atoms in the cell that was calculated.
Its relaxation, from the learned potential's structure, with the volume in Å³/atom, the pressure in GPa, the largest force in eV/Å and the energy in meV/atom above the last step's:
12.061 +2.20 2.398 +33.17
12.304 +0.97 2.087 +30.69
12.399 +0.46 1.554 +18.87
12.308 +0.73 1.448 +12.31
12.597 -1.13 2.649 +9.46
12.443 -0.89 0.873 +6.33
12.246 +0.37 0.774 +2.63
12.246 +0.37 0.775 +2.66
12.493 -1.02 0.770 +3.16
12.359 +0.39 2.964 +7.01
12.349 -0.16 0.437 +1.12
12.372 -0.18 0.270 +0.43
12.332 +0.11 0.149 +0.17
12.337 +0.04 0.053 +0.02
12.348 +0.04 0.042 +0.01
12.349 +0.04 0.022 0.00
Relaxed:
P1; a 5.999, b 10.116, c 10.529, α 72.4, β 86.9, γ 76.8
V 0.920 0.488 0.166
V 0.294 0.297 0.035
V 0.214 0.570 0.727
V 0.844 0.761 0.857
V 0.459 0.965 0.681
V 0.786 0.798 0.540
V 0.713 0.070 0.231
V 0.338 0.268 0.352
B 0.339 0.725 0.904
B 0.714 0.522 0.770
B 0.790 0.323 0.002
B 0.423 0.522 0.135
B 0.846 0.235 0.402
B 0.212 0.027 0.269
B 0.282 0.825 0.500
B 0.099 0.108 0.592
S 0.994 0.634 0.302
S 0.335 0.452 0.454
S 0.150 0.404 0.615
S 0.291 0.113 0.938
S 0.531 0.130 0.800
S 0.848 0.951 0.954
S 0.660 0.905 0.114
S 0.773 0.607 0.448
O 0.635 0.244 0.062
O 0.854 0.620 0.739
O 0.494 0.806 0.853
O 0.265 0.428 0.890
O 0.281 0.422 0.168
O 0.357 0.643 0.033
O 0.167 0.722 0.824
O 0.613 0.494 0.206
O 0.965 0.334 0.075
O 0.877 0.625 0.020
O 0.521 0.552 0.696
O 0.768 0.397 0.870
O 0.129 0.743 0.556
O 0.353 0.126 0.235
O 0.993 0.315 0.336
O 0.758 0.927 0.394
O 0.766 0.899 0.679
O 0.886 0.160 0.535
O 0.664 0.214 0.342
O 0.146 0.014 0.716
O 0.455 0.830 0.578
O 0.300 0.125 0.521
O 0.018 0.057 0.198
O 0.270 0.903 0.369
V has 5 or 6 S/O at 1.68–2.49 Å (uncounted ones from 2.27); B has 3 O at 1.33–1.42 Å; S–S contacts of 1.97–1.98 Å.
By those neighbours, the V polyhedra share corners and edges with one another and form chains; the B polyhedra share corners with one another and form isolated groups. All the bonds between cations and anions together form sheets.

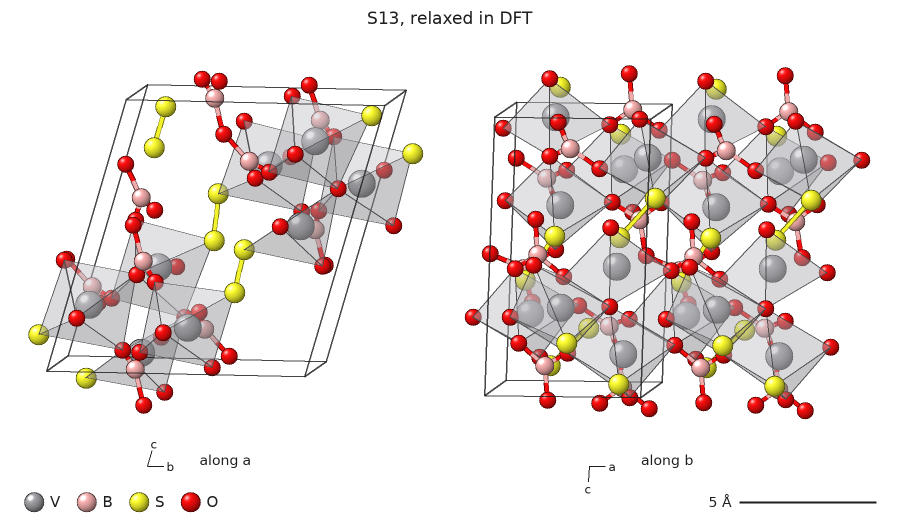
S13, relaxed in DFT, seen along a (left) and along b (right), with its conventional cell outlined. Polyhedra are drawn round V.

Volume 12.35 Å³/atom. Energy +9.2 meV/atom above DFT's lowest, where the learned potential had +9.8 above its own lowest of these.
On the final k-mesh, 6×4×4, the largest force is 0.024 eV/Å.
The gap is 0.37 eV, and the smallest direct one 0.38 eV.
The valence top lies at k = (0.000, 0.500, 0.500) in the calculated cell's axes in the up spin, and is 80% V d, 10% O p and 7% S p. Its inverse masses along x, y and z are -0.05, 0.19 and 0.47 per electron mass.
The conduction bottom lies at k = (0.000, 0.000, 0.000) in the calculated cell's axes in the up spin, and is 84% V d and 14% O p. Its inverse masses along x, y and z are 0.25, 0.04 and 0.02 per electron mass.
The net moment's size is 12.00 μB for the 48 atoms, with O -0.19 to 0.03 and V 1.09 to 1.68 in the atoms' spheres.
The relaxation and the bands in r²SCAN+rVV10 took 23686 s on 16 CPU cores (AMD EPYC), not counting earlier runs of it.
The density of states per eV and atom, smeared by 0.1 eV, against the energy in eV from the valence top. An orbital's share counts only what lies in the atoms' spheres. Energies with no states are left out. Columns: total, B p, O p, S p, V d, up, down.
-8.0: 0.30 0.04 0.17 0.00 0.01 0.15 0.15
-7.8: 0.35 0.04 0.20 0.00 0.02 0.19 0.16
-7.6: 0.41 0.05 0.23 0.00 0.02 0.21 0.21
-7.4: 0.43 0.05 0.24 0.00 0.02 0.22 0.21
-7.2: 0.38 0.05 0.21 0.00 0.02 0.19 0.20
-7.0: 0.34 0.04 0.19 0.00 0.02 0.18 0.17
-6.8: 0.34 0.04 0.19 0.00 0.02 0.16 0.18
-6.6: 0.34 0.03 0.18 0.01 0.02 0.18 0.16
-6.4: 0.43 0.03 0.22 0.01 0.04 0.23 0.20
-6.2: 0.49 0.02 0.26 0.01 0.05 0.26 0.23
-6.0: 0.54 0.02 0.28 0.01 0.05 0.26 0.28
-5.8: 0.47 0.02 0.23 0.02 0.04 0.22 0.24
-5.6: 0.52 0.01 0.24 0.02 0.04 0.26 0.25
-5.4: 0.58 0.01 0.26 0.03 0.04 0.30 0.28
-5.2: 0.70 0.01 0.31 0.05 0.05 0.35 0.35
-5.0: 0.64 0.01 0.28 0.05 0.04 0.31 0.33
-4.8: 0.64 0.01 0.30 0.04 0.04 0.32 0.32
-4.6: 0.65 0.01 0.32 0.04 0.04 0.32 0.33
-4.4: 0.68 0.01 0.35 0.03 0.04 0.34 0.34
-4.2: 0.76 0.01 0.42 0.03 0.05 0.38 0.38
-4.0: 0.70 0.01 0.39 0.03 0.04 0.35 0.35
-3.8: 0.69 0.01 0.40 0.03 0.04 0.35 0.34
-3.6: 0.68 0.01 0.41 0.03 0.04 0.35 0.33
-3.4: 0.68 0.01 0.41 0.03 0.03 0.32 0.36
-3.2: 0.64 0.00 0.38 0.03 0.03 0.30 0.34
-3.0: 0.51 0.00 0.32 0.02 0.02 0.24 0.27
-2.8: 0.41 0.00 0.27 0.01 0.02 0.19 0.22
-2.6: 0.18 0.00 0.12 0.00 0.01 0.09 0.09
-2.4: 0.29 0.00 0.19 0.01 0.01 0.16 0.13
-2.2: 0.34 0.00 0.19 0.02 0.01 0.16 0.18
-2.0: 0.20 0.00 0.07 0.03 0.01 0.12 0.09
-1.8: 0.29 0.00 0.03 0.06 0.02 0.18 0.11
-1.6: 0.30 0.00 0.02 0.07 0.02 0.13 0.17
-1.4: 0.21 0.00 0.01 0.05 0.02 0.10 0.11
-1.2: 0.19 0.00 0.01 0.04 0.03 0.10 0.09
-1.0: 0.24 0.00 0.01 0.04 0.07 0.16 0.08
-0.8: 0.23 0.00 0.01 0.04 0.08 0.14 0.09
-0.6: 0.36 0.00 0.02 0.03 0.20 0.28 0.08
-0.4: 0.33 0.00 0.03 0.01 0.22 0.32 0.01
-0.2: 0.30 0.00 0.03 0.01 0.20 0.30 0.00
0.0: 0.20 0.00 0.02 0.01 0.14 0.20 0.00
0.2: 0.02 0.00 0.00 0.00 0.01 0.02 0.00
0.4: 0.16 0.00 0.02 0.00 0.12 0.16 0.00
0.6: 0.25 0.00 0.03 0.00 0.18 0.25 0.00
0.8: 0.17 0.00 0.02 0.00 0.12 0.16 0.01
1.0: 0.12 0.00 0.01 0.01 0.06 0.07 0.06
1.2: 0.25 0.00 0.04 0.01 0.14 0.16 0.08
1.4: 0.32 0.00 0.04 0.02 0.19 0.13 0.19
1.6: 0.46 0.00 0.05 0.02 0.28 0.26 0.20
1.8: 0.37 0.00 0.03 0.02 0.23 0.14 0.23
2.0: 0.34 0.00 0.02 0.02 0.21 0.07 0.27
2.2: 0.29 0.00 0.02 0.02 0.17 0.05 0.23
2.4: 0.41 0.00 0.03 0.01 0.28 0.12 0.28
2.6: 0.46 0.01 0.03 0.01 0.31 0.22 0.24
2.8: 0.49 0.01 0.03 0.01 0.33 0.24 0.25
3.0: 0.51 0.01 0.04 0.01 0.34 0.21 0.30
3.2: 0.56 0.01 0.05 0.02 0.37 0.22 0.34
3.4: 0.64 0.01 0.06 0.02 0.42 0.24 0.40
3.6: 0.46 0.01 0.04 0.02 0.28 0.15 0.31
3.8: 0.42 0.01 0.04 0.03 0.21 0.14 0.29
4.0: 0.35 0.01 0.03 0.02 0.18 0.06 0.29
4.2: 0.32 0.01 0.04 0.02 0.16 0.10 0.22
4.4: 0.23 0.01 0.03 0.01 0.11 0.13 0.10
4.6: 0.24 0.01 0.02 0.03 0.06 0.17 0.07
4.8: 0.25 0.01 0.02 0.04 0.06 0.09 0.16
5.0: 0.16 0.01 0.02 0.01 0.06 0.01 0.15
5.2: 0.16 0.02 0.03 0.00 0.05 0.06 0.10
5.4: 0.20 0.03 0.04 0.00 0.03 0.12 0.08
5.6: 0.24 0.04 0.05 0.00 0.03 0.13 0.11
5.8: 0.24 0.03 0.05 0.00 0.03 0.09 0.15
6.0: 0.14 0.02 0.03 0.00 0.02 0.05 0.09
6.2: 0.19 0.05 0.03 0.00 0.01 0.12 0.07
6.4: 0.17 0.04 0.03 0.00 0.01 0.05 0.11
6.6: 0.15 0.02 0.02 0.00 0.01 0.09 0.06
6.8: 0.23 0.03 0.03 0.01 0.01 0.11 0.11
7.0: 0.21 0.02 0.02 0.01 0.01 0.11 0.10
7.2: 0.22 0.02 0.02 0.01 0.01 0.12 0.10
7.4: 0.25 0.02 0.02 0.01 0.01 0.13 0.12

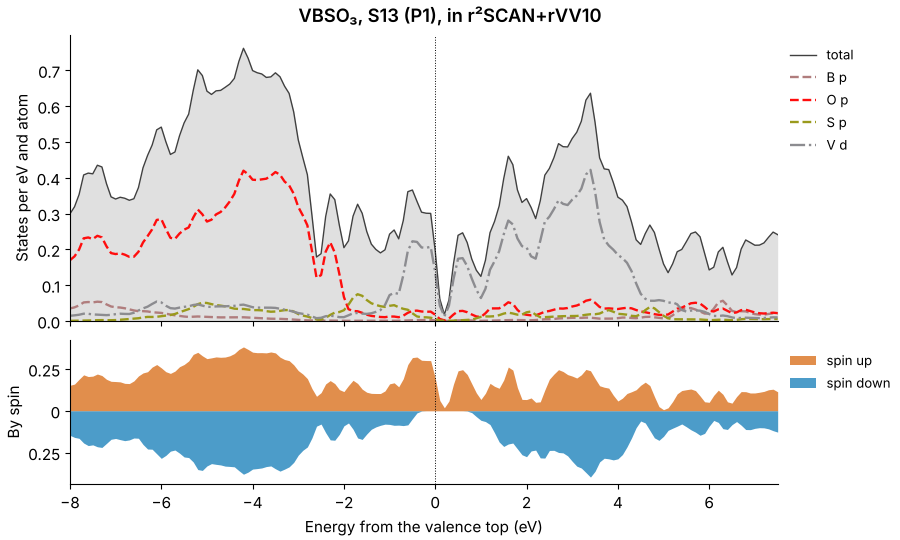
Density of states of S13, smeared by 0.1 eV. The gap on the k-mesh is 0.37 eV. The valence top has most weight on V d, and the conduction bottom on V d. No bands along a path were calculated for this cell of 48 atoms.

S15, an ordered state, has 48 atoms in the cell that was calculated.
Its relaxation, from the learned potential's structure, with the volume in Å³/atom, the pressure in GPa, the largest force in eV/Å and the energy in meV/atom above the last step's:
12.298 +1.70 0.717 +9.14
12.446 +1.32 0.748 +9.16
12.521 +0.31 0.539 +3.66
12.414 +0.61 0.369 +1.45
12.373 +0.45 0.577 +3.24
12.458 -0.33 0.501 +1.90
12.518 -0.25 0.213 +0.59
12.446 +0.17 0.163 +0.25
12.455 +0.16 0.139 +0.11
12.489 +0.02 0.100 +0.06
12.468 +0.09 0.033 0.00
Relaxed:
P-1; a 5.988, b 6.287, c 9.119, α 99.1, β 106.6, γ 108.8
V 2i 0.356 0.284 0.674
V 2i 0.466 0.139 0.354
B 2i 0.004 0.784 0.641
B 2i 0.102 0.640 0.325
S 2i 0.651 0.345 0.930
S 2i 0.736 0.059 0.914
O 2i 0.760 0.072 0.344
O 2i 0.359 0.789 0.395
O 2i 0.546 0.413 0.324
O 2i 0.976 0.595 0.700
O 2i 0.795 0.823 0.562
O 2i 0.071 0.265 0.713
V has 5 or 6 S/O at 1.72–2.38 Å (uncounted ones from 2.21); B has 3 O at 1.35–1.41 Å; S–S contacts of 2.02 Å.
By those neighbours, the V polyhedra share corners and edges with one another and form chains; the B polyhedra share corners with one another and form isolated groups. All the bonds between cations and anions together form sheets.

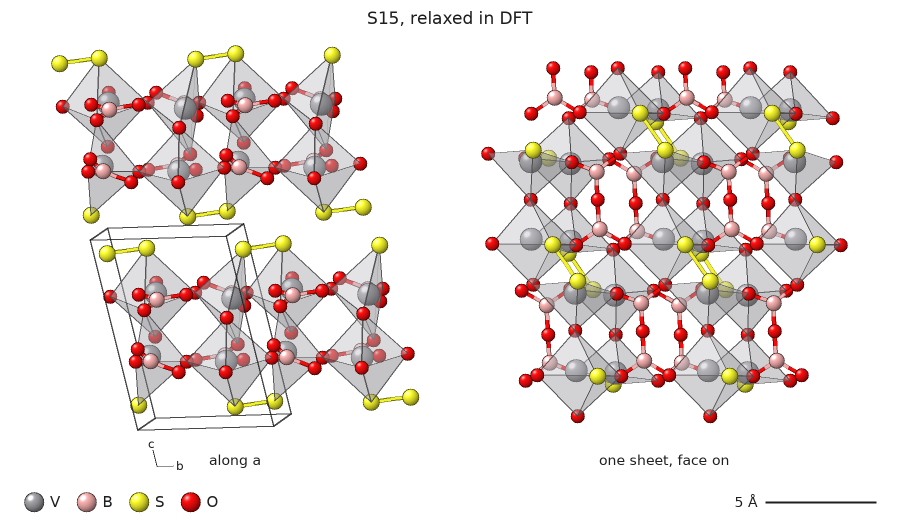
S15, relaxed in DFT, seen along a (left) and as one sheet, face on (right), with its conventional cell outlined. Polyhedra are drawn round V.

Volume 12.47 Å³/atom. Energy +21.9 meV/atom above DFT's lowest, where the learned potential had +10.8 above its own lowest of these.
On the final k-mesh, 4×3×3, the largest force is 0.045 eV/Å.
The gap is 0.14 eV, and direct to within 0.005 eV.
The valence top lies at k = (0.500, -0.333, 0.333) in the calculated cell's axes in the up spin, and is 74% V d and 21% O p. Its inverse masses along x, y and z are 0.88, 0.24 and 0.26 per electron mass.
The conduction bottom lies at k = (-0.250, 0.333, 0.333) in the calculated cell's axes in the up spin, and is 75% V d, 13% S p and 9% O p. Its inverse masses along x, y and z are -0.02, 0.55 and 0.55 per electron mass.
The net moment's size is 8.00 μB for the 48 atoms, with O -0.22 to 0.01, S -0.14 to -0.10 and V 1.17 to 1.31 in the atoms' spheres.
The relaxation and the bands in r²SCAN+rVV10 took 9445 s on 16 CPU cores (AMD EPYC), not counting earlier runs of it.
The density of states per eV and atom, smeared by 0.1 eV, against the energy in eV from the valence top. An orbital's share counts only what lies in the atoms' spheres. Energies with no states are left out. Columns: total, B p, O p, S p, V d, up, down.
-8.0: 0.23 0.03 0.13 0.00 0.01 0.11 0.12
-7.8: 0.42 0.05 0.23 0.00 0.02 0.23 0.19
-7.6: 0.47 0.06 0.26 0.00 0.02 0.23 0.24
-7.4: 0.49 0.06 0.27 0.00 0.02 0.25 0.25
-7.2: 0.40 0.05 0.23 0.00 0.03 0.19 0.21
-7.0: 0.28 0.03 0.16 0.00 0.02 0.13 0.15
-6.8: 0.30 0.03 0.16 0.00 0.02 0.15 0.15
-6.6: 0.40 0.04 0.21 0.01 0.02 0.19 0.20
-6.4: 0.42 0.03 0.23 0.00 0.04 0.24 0.18
-6.2: 0.55 0.02 0.32 0.01 0.07 0.28 0.27
-6.0: 0.46 0.02 0.26 0.01 0.05 0.21 0.25
-5.8: 0.43 0.01 0.21 0.02 0.04 0.21 0.23
-5.6: 0.56 0.01 0.24 0.04 0.04 0.28 0.28
-5.4: 0.68 0.01 0.28 0.05 0.04 0.34 0.34
-5.2: 0.62 0.01 0.28 0.04 0.05 0.31 0.31
-5.0: 0.56 0.01 0.27 0.03 0.04 0.28 0.28
-4.8: 0.62 0.01 0.32 0.03 0.04 0.30 0.32
-4.6: 0.72 0.01 0.39 0.03 0.05 0.34 0.37
-4.4: 0.69 0.01 0.38 0.03 0.05 0.34 0.35
-4.2: 0.74 0.01 0.39 0.04 0.05 0.36 0.38
-4.0: 0.73 0.01 0.39 0.04 0.04 0.35 0.38
-3.8: 0.72 0.01 0.40 0.04 0.04 0.35 0.37
-3.6: 0.65 0.00 0.37 0.03 0.03 0.33 0.31
-3.4: 0.50 0.00 0.27 0.03 0.02 0.26 0.25
-3.2: 0.50 0.00 0.27 0.03 0.02 0.24 0.25
-3.0: 0.52 0.00 0.27 0.04 0.02 0.26 0.27
-2.8: 0.47 0.00 0.24 0.04 0.01 0.21 0.26
-2.6: 0.39 0.00 0.21 0.03 0.02 0.22 0.17
-2.4: 0.41 0.00 0.25 0.02 0.02 0.24 0.17
-2.2: 0.31 0.00 0.19 0.02 0.01 0.16 0.15
-2.0: 0.12 0.00 0.07 0.01 0.01 0.07 0.05
-1.8: 0.29 0.00 0.02 0.06 0.04 0.18 0.11
-1.6: 0.42 0.00 0.03 0.09 0.06 0.19 0.22
-1.4: 0.11 0.00 0.01 0.02 0.01 0.03 0.08
-1.2: 0.11 0.00 0.01 0.02 0.02 0.04 0.07
-1.0: 0.33 0.00 0.02 0.05 0.11 0.20 0.13
-0.8: 0.28 0.00 0.02 0.04 0.10 0.17 0.11
-0.6: 0.26 0.00 0.02 0.03 0.12 0.16 0.10
-0.4: 0.29 0.00 0.02 0.01 0.20 0.29 0.00
-0.2: 0.27 0.00 0.03 0.00 0.19 0.27 0.00
0.0: 0.14 0.00 0.02 0.00 0.09 0.14 0.00
0.2: 0.15 0.00 0.01 0.01 0.07 0.15 0.00
0.4: 0.24 0.00 0.02 0.02 0.11 0.24 0.00
0.6: 0.06 0.00 0.00 0.00 0.03 0.06 0.00
0.8: 0.22 0.00 0.02 0.02 0.13 0.22 0.00
1.0: 0.26 0.00 0.04 0.02 0.15 0.26 0.00
1.2: 0.49 0.00 0.09 0.01 0.31 0.49 0.00
1.4: 0.40 0.00 0.05 0.01 0.26 0.24 0.16
1.6: 0.49 0.01 0.02 0.01 0.34 0.01 0.48
1.8: 0.28 0.00 0.01 0.01 0.20 0.00 0.28
2.0: 0.37 0.00 0.02 0.01 0.26 0.06 0.31
2.2: 0.44 0.00 0.02 0.01 0.31 0.12 0.32
2.4: 0.27 0.00 0.02 0.01 0.18 0.15 0.11
2.6: 0.29 0.00 0.02 0.01 0.19 0.15 0.14
2.8: 0.58 0.01 0.05 0.02 0.38 0.19 0.39
3.0: 0.60 0.01 0.06 0.01 0.41 0.23 0.37
3.2: 0.56 0.01 0.06 0.01 0.38 0.21 0.35
3.4: 0.41 0.01 0.04 0.02 0.26 0.14 0.27
3.6: 0.34 0.00 0.03 0.02 0.18 0.10 0.24
3.8: 0.38 0.01 0.03 0.03 0.18 0.10 0.28
4.0: 0.33 0.01 0.02 0.04 0.13 0.10 0.22
4.2: 0.26 0.01 0.02 0.03 0.09 0.14 0.12
4.4: 0.20 0.01 0.02 0.02 0.07 0.13 0.07
4.6: 0.27 0.02 0.04 0.02 0.11 0.15 0.13
4.8: 0.19 0.01 0.02 0.01 0.07 0.09 0.10
5.0: 0.16 0.01 0.02 0.01 0.07 0.02 0.15
5.2: 0.17 0.02 0.03 0.00 0.05 0.08 0.09
5.4: 0.23 0.03 0.04 0.00 0.03 0.14 0.08
5.6: 0.31 0.04 0.07 0.00 0.05 0.14 0.17
5.8: 0.18 0.02 0.04 0.00 0.03 0.06 0.12
6.0: 0.16 0.04 0.03 0.00 0.02 0.09 0.07
6.2: 0.19 0.05 0.03 0.00 0.02 0.09 0.10
6.4: 0.11 0.02 0.02 0.00 0.01 0.04 0.07
6.6: 0.16 0.02 0.02 0.00 0.01 0.08 0.08
6.8: 0.23 0.03 0.03 0.00 0.01 0.11 0.12
7.0: 0.27 0.03 0.04 0.00 0.01 0.14 0.13
7.2: 0.20 0.02 0.03 0.00 0.01 0.09 0.10
7.4: 0.12 0.01 0.01 0.00 0.00 0.05 0.07
7.6: 0.16 0.01 0.01 0.00 0.01 0.08 0.08
7.8: 0.18 0.01 0.01 0.00 0.01 0.09 0.09

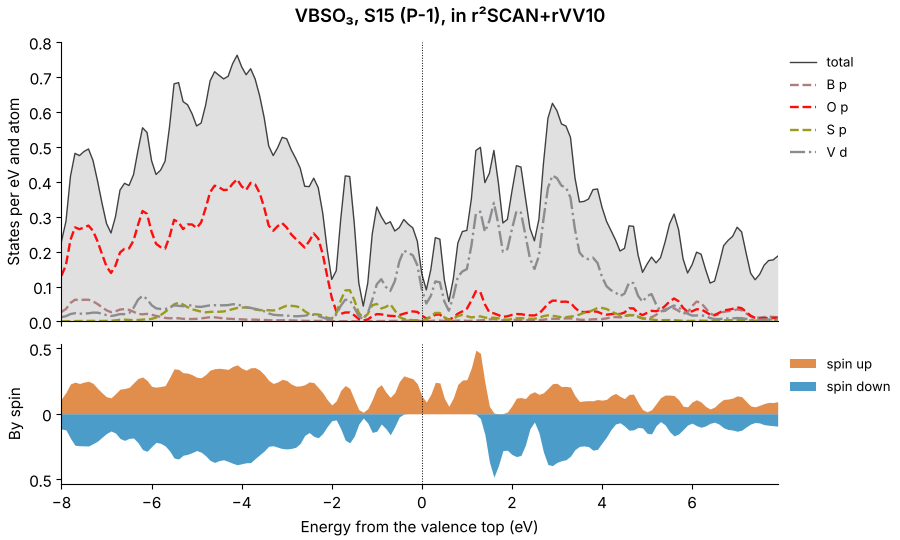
Density of states of S15, smeared by 0.1 eV. The gap on the k-mesh is 0.14 eV. The valence top has most weight on V d, and the conduction bottom on V d. No bands along a path were calculated for this cell of 48 atoms.

S2, an ordered state, has 24 atoms in the cell that was calculated.
Its relaxation, from the learned potential's structure, with the volume in Å³/atom, the pressure in GPa, the largest force in eV/Å and the energy in meV/atom above the last step's:
12.035 +2.26 1.729 +30.46
12.277 +0.75 1.680 +30.17
12.135 +1.21 1.036 +9.08
12.264 -0.17 0.980 +5.25
12.253 +0.51 0.554 +2.24
12.240 -0.61 0.410 +1.39
12.242 -0.05 0.225 +0.44
12.246 +0.14 0.214 +0.26
12.244 +0.02 0.031 0.00
Relaxed:
P-1; a 5.980, b 6.351, c 8.405, α 90.7, β 101.4, γ 109.5
V 2i 0.314 0.233 0.182
V 2i 0.492 0.184 0.859
B 2i 0.980 0.753 0.148
B 2i 0.142 0.684 0.818
S 2i 0.543 0.272 0.462
S 2i 0.703 0.916 0.426
O 2i 0.782 0.110 0.826
O 2i 0.384 0.820 0.886
O 2i 0.587 0.465 0.837
O 2i 0.921 0.542 0.197
O 2i 0.798 0.824 0.067
O 2i 0.025 0.221 0.233
V has 5 or 6 S/O at 1.71–2.45 Å (uncounted ones from 2.21); B has 3 O at 1.34–1.41 Å; S–S contacts of 1.97 Å.
By those neighbours, the V polyhedra share corners and edges with one another and form chains; the B polyhedra share corners with one another and form isolated groups. All the bonds between cations and anions together form sheets.

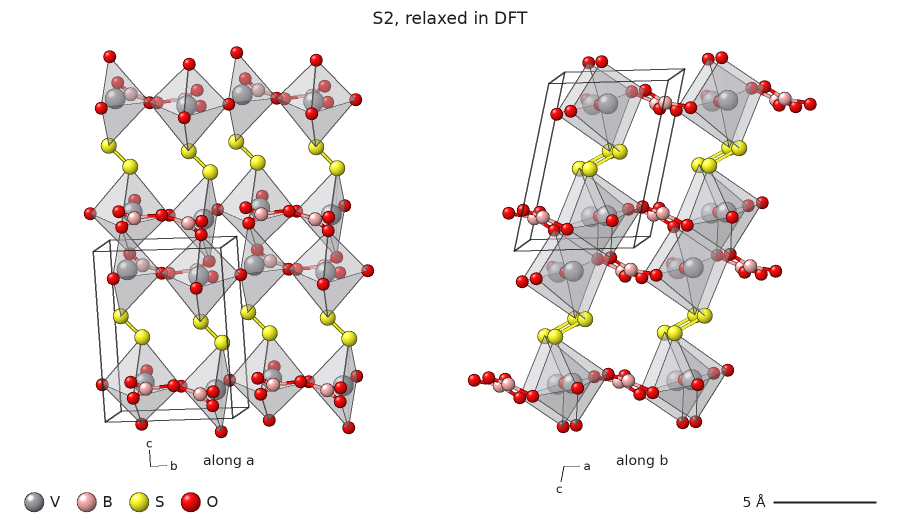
S2, relaxed in DFT, seen along a (left) and along b (right), with its conventional cell outlined. Polyhedra are drawn round V.

Volume 12.24 Å³/atom. Energy 0.0 meV/atom above DFT's lowest, where the learned potential had +0.2 above its own lowest of these.
On the final k-mesh, 6×6×4, the largest force is 0.034 eV/Å.
The gap is 0.26 eV, and direct.
The valence top lies at X in the up spin, and is 73% V d, 19% S p and 6% O p. Its inverse masses along x, y and z are 0.13, 1.91 and 0.47 per electron mass.
The conduction bottom lies at X in the up spin, and is 83% V d, 10% O p and 3% B p. Its inverse masses along x, y and z are 0.49, 0.87 and 0.47 per electron mass.
The net moment's size is 6.00 μB for the 24 atoms, with O -0.19 to 0.00 and V 1.32 to 1.42 in the atoms' spheres.
The relaxation and the bands in r²SCAN+rVV10 took 8089 s on 16 CPU cores (AMD EPYC), not counting earlier runs of it.
The bands nearest the valence top, in eV from it, for the up spin:
Γ: -1.09 -0.78 -0.77 -0.53 -0.47 -0.36 -0.24 -0.05 0.38 0.41 1.01 1.15 1.44 1.67 1.69 2.34
X: -1.12 -0.93 -0.84 -0.59 -0.45 -0.28 -0.19 0.02 0.28 0.44 1.08 1.08 1.41 1.67 1.69 2.47
Y: -1.83 -0.89 -0.76 -0.63 -0.52 -0.25 -0.23 -0.14 0.48 0.48 1.03 1.10 1.66 1.68 2.12 2.17
Z: -1.43 -1.12 -0.78 -0.60 -0.51 -0.42 -0.25 -0.15 0.54 0.62 1.01 1.15 1.43 1.68 1.69 2.39
R_2: -1.22 -1.05 -0.81 -0.78 -0.43 -0.29 -0.25 -0.17 0.54 0.54 1.01 1.07 1.56 1.65 2.04 2.29
T_2: -1.48 -1.25 -0.89 -0.63 -0.41 -0.33 -0.26 -0.15 0.52 0.58 0.99 1.07 1.62 1.63 2.07 2.41
U_2: -1.28 -1.06 -0.79 -0.65 -0.52 -0.37 -0.31 -0.01 0.52 0.58 1.07 1.09 1.36 1.69 1.70 2.50
V_2: -1.72 -0.89 -0.82 -0.74 -0.37 -0.31 -0.28 -0.11 0.46 0.51 1.02 1.10 1.64 1.68 1.97 2.30
0.1 of the way from Γ to X: -1.09 -0.81 -0.75 -0.54 -0.46 -0.36 -0.24 -0.05 0.37 0.41 1.01 1.15 1.44 1.67 1.69 2.34
0.2 of the way from Γ to X: -1.09 -0.85 -0.73 -0.56 -0.43 -0.36 -0.23 -0.05 0.36 0.42 1.01 1.15 1.44 1.67 1.69 2.35
0.3 of the way from Γ to X: -1.09 -0.89 -0.72 -0.57 -0.41 -0.36 -0.23 -0.04 0.35 0.42 1.01 1.15 1.43 1.67 1.69 2.36
0.4 of the way from Γ to X: -1.09 -0.93 -0.72 -0.59 -0.40 -0.35 -0.23 -0.04 0.34 0.42 1.02 1.14 1.43 1.67 1.69 2.37
0.5 of the way from Γ to X: -1.10 -0.95 -0.74 -0.60 -0.40 -0.33 -0.22 -0.03 0.33 0.43 1.03 1.13 1.42 1.67 1.69 2.39
0.6 of the way from Γ to X: -1.10 -0.96 -0.76 -0.60 -0.41 -0.32 -0.21 -0.01 0.31 0.43 1.04 1.12 1.42 1.67 1.69 2.41
0.7 of the way from Γ to X: -1.11 -0.96 -0.78 -0.60 -0.42 -0.30 -0.20 0.00 0.30 0.43 1.05 1.11 1.41 1.67 1.69 2.43
0.8 of the way from Γ to X: -1.11 -0.95 -0.81 -0.59 -0.44 -0.29 -0.20 0.01 0.29 0.43 1.06 1.10 1.41 1.67 1.69 2.45
0.9 of the way from Γ to X: -1.11 -0.94 -0.83 -0.59 -0.45 -0.29 -0.20 0.01 0.28 0.44 1.07 1.09 1.41 1.67 1.69 2.46
0.1 of the way from Y to Γ: -1.83 -0.88 -0.76 -0.62 -0.52 -0.25 -0.23 -0.15 0.47 0.48 1.03 1.10 1.66 1.68 2.11 2.18
0.2 of the way from Y to Γ: -1.82 -0.86 -0.76 -0.62 -0.52 -0.25 -0.23 -0.16 0.46 0.48 1.03 1.09 1.66 1.69 2.08 2.21
0.3 of the way from Y to Γ: -1.80 -0.84 -0.76 -0.61 -0.51 -0.26 -0.23 -0.18 0.45 0.48 1.03 1.08 1.65 1.69 2.04 2.25
0.4 of the way from Y to Γ: -1.77 -0.82 -0.76 -0.59 -0.50 -0.27 -0.22 -0.19 0.43 0.47 1.03 1.08 1.65 1.69 1.98 2.30
0.5 of the way from Y to Γ: -1.69 -0.80 -0.76 -0.58 -0.48 -0.30 -0.23 -0.18 0.41 0.46 1.03 1.08 1.66 1.68 1.89 2.33
0.6 of the way from Y to Γ: -1.55 -0.79 -0.76 -0.56 -0.44 -0.34 -0.23 -0.16 0.40 0.45 1.03 1.09 1.66 1.68 1.80 2.35
0.7 of the way from Y to Γ: -1.38 -0.78 -0.76 -0.55 -0.41 -0.38 -0.23 -0.13 0.39 0.43 1.02 1.10 1.66 1.66 1.70 2.35
0.8 of the way from Y to Γ: -1.24 -0.78 -0.76 -0.55 -0.42 -0.38 -0.23 -0.09 0.38 0.42 1.01 1.12 1.57 1.66 1.69 2.35
0.9 of the way from Y to Γ: -1.13 -0.78 -0.77 -0.53 -0.45 -0.36 -0.24 -0.07 0.38 0.41 1.01 1.14 1.48 1.67 1.69 2.34
0.1 of the way from Γ to Z: -1.09 -0.79 -0.77 -0.53 -0.47 -0.36 -0.23 -0.06 0.38 0.42 1.01 1.15 1.44 1.67 1.69 2.34
0.2 of the way from Γ to Z: -1.09 -0.82 -0.78 -0.54 -0.48 -0.37 -0.22 -0.06 0.39 0.43 1.01 1.15 1.44 1.67 1.69 2.34
0.3 of the way from Γ to Z: -1.09 -0.87 -0.78 -0.55 -0.48 -0.38 -0.21 -0.07 0.41 0.46 1.01 1.15 1.43 1.67 1.69 2.35
0.4 of the way from Γ to Z: -1.09 -0.94 -0.78 -0.56 -0.49 -0.38 -0.21 -0.08 0.44 0.48 1.01 1.15 1.43 1.67 1.69 2.35
0.5 of the way from Γ to Z: -1.10 -1.02 -0.78 -0.57 -0.50 -0.39 -0.21 -0.10 0.46 0.52 1.01 1.15 1.43 1.68 1.69 2.36
0.6 of the way from Γ to Z: -1.13 -1.09 -0.78 -0.58 -0.50 -0.40 -0.22 -0.12 0.49 0.55 1.01 1.15 1.42 1.68 1.69 2.37
0.7 of the way from Γ to Z: -1.22 -1.10 -0.78 -0.59 -0.51 -0.41 -0.23 -0.13 0.51 0.57 1.01 1.15 1.42 1.68 1.69 2.38
0.8 of the way from Γ to Z: -1.31 -1.11 -0.78 -0.59 -0.51 -0.41 -0.24 -0.14 0.52 0.60 1.01 1.15 1.43 1.68 1.69 2.38
0.9 of the way from Γ to Z: -1.39 -1.12 -0.78 -0.60 -0.51 -0.42 -0.25 -0.15 0.53 0.61 1.01 1.15 1.43 1.68 1.69 2.38
0.1 of the way from R_2 to Γ: -1.25 -1.04 -0.82 -0.76 -0.43 -0.29 -0.24 -0.18 0.53 0.54 1.01 1.07 1.57 1.66 2.03 2.29
0.2 of the way from R_2 to Γ: -1.30 -1.01 -0.82 -0.72 -0.43 -0.29 -0.23 -0.18 0.52 0.54 1.01 1.07 1.57 1.66 2.02 2.30
0.3 of the way from R_2 to Γ: -1.38 -0.99 -0.81 -0.68 -0.42 -0.31 -0.22 -0.18 0.51 0.53 1.01 1.07 1.58 1.67 1.99 2.31
0.4 of the way from R_2 to Γ: -1.48 -0.96 -0.79 -0.64 -0.41 -0.33 -0.21 -0.18 0.49 0.51 1.02 1.07 1.60 1.68 1.95 2.32
0.5 of the way from R_2 to Γ: -1.57 -0.94 -0.76 -0.59 -0.39 -0.36 -0.22 -0.16 0.47 0.48 1.03 1.06 1.61 1.68 1.89 2.33
0.6 of the way from R_2 to Γ: -1.56 -0.91 -0.74 -0.55 -0.40 -0.38 -0.23 -0.14 0.45 0.45 1.05 1.06 1.63 1.68 1.80 2.34
0.7 of the way from R_2 to Γ: -1.39 -0.88 -0.74 -0.52 -0.44 -0.37 -0.23 -0.11 0.42 0.43 1.04 1.08 1.63 1.67 1.72 2.34
0.8 of the way from R_2 to Γ: -1.23 -0.84 -0.74 -0.51 -0.47 -0.36 -0.24 -0.09 0.40 0.42 1.02 1.11 1.56 1.66 1.69 2.34
0.9 of the way from R_2 to Γ: -1.13 -0.81 -0.76 -0.52 -0.47 -0.36 -0.24 -0.06 0.38 0.41 1.01 1.14 1.48 1.67 1.69 2.34
0.1 of the way from Γ to T_2: -1.13 -0.79 -0.77 -0.54 -0.45 -0.36 -0.23 -0.06 0.38 0.41 1.01 1.14 1.48 1.67 1.69 2.34
0.2 of the way from Γ to T_2: -1.23 -0.82 -0.76 -0.56 -0.42 -0.36 -0.23 -0.09 0.38 0.43 1.01 1.12 1.57 1.66 1.69 2.36
0.3 of the way from Γ to T_2: -1.38 -0.86 -0.77 -0.57 -0.40 -0.34 -0.23 -0.13 0.40 0.45 1.01 1.10 1.64 1.66 1.72 2.38
0.4 of the way from Γ to T_2: -1.53 -0.91 -0.78 -0.58 -0.40 -0.30 -0.23 -0.17 0.42 0.48 1.01 1.08 1.64 1.67 1.81 2.40
0.5 of the way from Γ to T_2: -1.58 -0.97 -0.80 -0.59 -0.40 -0.27 -0.24 -0.20 0.44 0.51 1.01 1.07 1.64 1.67 1.90 2.41
0.6 of the way from Γ to T_2: -1.54 -1.04 -0.82 -0.60 -0.40 -0.27 -0.24 -0.22 0.47 0.53 1.01 1.06 1.63 1.66 1.97 2.42
0.7 of the way from Γ to T_2: -1.51 -1.12 -0.85 -0.61 -0.40 -0.29 -0.24 -0.20 0.49 0.55 1.00 1.06 1.62 1.65 2.02 2.42
0.8 of the way from Γ to T_2: -1.48 -1.19 -0.87 -0.62 -0.40 -0.31 -0.25 -0.17 0.50 0.57 1.00 1.06 1.62 1.64 2.05 2.41
0.9 of the way from Γ to T_2: -1.48 -1.23 -0.89 -0.63 -0.41 -0.32 -0.25 -0.16 0.51 0.57 1.00 1.07 1.62 1.63 2.06 2.41
0.1 of the way from U_2 to Γ: -1.24 -1.06 -0.79 -0.65 -0.52 -0.37 -0.31 -0.01 0.52 0.58 1.07 1.09 1.36 1.69 1.70 2.49
0.2 of the way from U_2 to Γ: -1.19 -1.07 -0.78 -0.65 -0.51 -0.37 -0.30 -0.01 0.51 0.57 1.06 1.10 1.37 1.68 1.70 2.46
0.3 of the way from U_2 to Γ: -1.14 -1.07 -0.76 -0.64 -0.50 -0.37 -0.28 -0.01 0.49 0.55 1.05 1.11 1.38 1.68 1.70 2.43
0.4 of the way from U_2 to Γ: -1.11 -1.06 -0.75 -0.63 -0.49 -0.37 -0.27 -0.02 0.47 0.53 1.05 1.12 1.39 1.67 1.70 2.40
0.5 of the way from U_2 to Γ: -1.10 -1.02 -0.73 -0.61 -0.48 -0.37 -0.26 -0.02 0.45 0.51 1.04 1.13 1.40 1.67 1.70 2.37
0.6 of the way from U_2 to Γ: -1.10 -0.97 -0.72 -0.59 -0.47 -0.37 -0.25 -0.03 0.43 0.48 1.03 1.14 1.42 1.67 1.70 2.35
0.7 of the way from U_2 to Γ: -1.10 -0.91 -0.72 -0.57 -0.47 -0.37 -0.24 -0.04 0.41 0.46 1.02 1.15 1.43 1.67 1.69 2.35
0.8 of the way from U_2 to Γ: -1.09 -0.86 -0.73 -0.55 -0.47 -0.36 -0.24 -0.05 0.39 0.43 1.01 1.15 1.44 1.67 1.69 2.34
0.9 of the way from U_2 to Γ: -1.09 -0.81 -0.75 -0.53 -0.47 -0.36 -0.24 -0.05 0.38 0.42 1.01 1.15 1.44 1.67 1.69 2.34
0.1 of the way from Γ to V_2: -1.13 -0.81 -0.74 -0.56 -0.43 -0.36 -0.24 -0.06 0.37 0.42 1.01 1.15 1.48 1.67 1.69 2.35
0.2 of the way from Γ to V_2: -1.24 -0.85 -0.72 -0.59 -0.38 -0.36 -0.24 -0.09 0.36 0.43 1.00 1.13 1.56 1.66 1.69 2.37
0.3 of the way from Γ to V_2: -1.38 -0.89 -0.72 -0.62 -0.38 -0.30 -0.25 -0.12 0.35 0.45 1.00 1.11 1.63 1.68 1.72 2.40
0.4 of the way from Γ to V_2: -1.52 -0.92 -0.73 -0.64 -0.38 -0.26 -0.26 -0.14 0.37 0.46 1.00 1.11 1.64 1.68 1.80 2.40
0.5 of the way from Γ to V_2: -1.60 -0.94 -0.76 -0.66 -0.37 -0.27 -0.24 -0.15 0.39 0.47 1.00 1.10 1.64 1.68 1.89 2.35
0.6 of the way from Γ to V_2: -1.64 -0.95 -0.78 -0.68 -0.36 -0.28 -0.26 -0.14 0.42 0.48 1.00 1.10 1.64 1.68 1.94 2.31
0.7 of the way from Γ to V_2: -1.66 -0.94 -0.80 -0.70 -0.36 -0.29 -0.27 -0.13 0.45 0.48 1.01 1.10 1.63 1.68 1.97 2.29
0.8 of the way from Γ to V_2: -1.68 -0.92 -0.80 -0.72 -0.36 -0.30 -0.28 -0.12 0.47 0.49 1.01 1.10 1.64 1.68 1.97 2.29
0.9 of the way from Γ to V_2: -1.71 -0.90 -0.81 -0.74 -0.36 -0.31 -0.28 -0.11 0.47 0.50 1.02 1.10 1.64 1.68 1.97 2.29
The bands nearest the valence top, in eV from it, for the down spin:
Γ: -3.03 -2.95 -2.21 -2.01 -1.81 -1.79 -0.77 -0.53 0.79 1.39 1.53 1.84 2.30 2.44 2.48 2.50
X: -2.99 -2.98 -2.23 -2.06 -1.70 -1.53 -0.84 -0.54 0.84 1.37 1.53 1.91 2.11 2.30 2.31 2.64
Y: -2.94 -2.85 -2.42 -2.37 -2.31 -1.82 -1.67 -0.53 1.39 1.60 1.65 1.74 2.09 2.38 2.44 2.52
Z: -3.15 -2.86 -2.33 -2.21 -1.69 -1.35 -1.28 -0.71 0.76 1.41 1.65 1.92 2.26 2.35 2.54 2.55
R_2: -2.74 -2.63 -2.62 -2.46 -2.32 -1.67 -1.06 -0.91 1.49 1.64 1.72 1.84 1.92 2.34 2.43 2.56
T_2: -2.71 -2.62 -2.59 -2.45 -2.33 -1.61 -1.30 -1.05 1.57 1.62 1.64 1.73 2.13 2.41 2.49 2.49
U_2: -3.18 -3.16 -2.34 -2.21 -1.73 -1.21 -1.08 -0.68 0.79 1.47 1.62 1.88 2.22 2.32 2.41 2.64
V_2: -2.84 -2.84 -2.43 -2.37 -2.26 -1.63 -1.62 -0.55 1.55 1.59 1.62 1.79 1.91 2.25 2.29 2.55
0.1 of the way from Γ to X: -3.02 -2.95 -2.21 -2.01 -1.81 -1.78 -0.77 -0.53 0.79 1.39 1.53 1.84 2.30 2.43 2.47 2.51
0.2 of the way from Γ to X: -3.02 -2.95 -2.21 -2.02 -1.80 -1.76 -0.77 -0.54 0.80 1.39 1.52 1.85 2.28 2.41 2.46 2.54
0.3 of the way from Γ to X: -3.02 -2.95 -2.22 -2.02 -1.79 -1.73 -0.78 -0.54 0.80 1.39 1.52 1.85 2.25 2.40 2.44 2.56
0.4 of the way from Γ to X: -3.01 -2.95 -2.22 -2.03 -1.77 -1.69 -0.79 -0.54 0.81 1.38 1.52 1.86 2.23 2.38 2.43 2.59
0.5 of the way from Γ to X: -3.01 -2.96 -2.23 -2.03 -1.75 -1.66 -0.80 -0.55 0.81 1.38 1.52 1.88 2.20 2.36 2.40 2.61
0.6 of the way from Γ to X: -3.00 -2.96 -2.23 -2.04 -1.73 -1.62 -0.81 -0.54 0.82 1.38 1.52 1.89 2.17 2.34 2.38 2.62
0.7 of the way from Γ to X: -3.00 -2.97 -2.23 -2.05 -1.72 -1.58 -0.82 -0.54 0.83 1.37 1.53 1.90 2.15 2.32 2.35 2.63
0.8 of the way from Γ to X: -2.99 -2.97 -2.23 -2.06 -1.70 -1.55 -0.83 -0.54 0.83 1.37 1.53 1.91 2.13 2.31 2.33 2.64
0.9 of the way from Γ to X: -2.99 -2.98 -2.23 -2.06 -1.70 -1.54 -0.84 -0.54 0.83 1.37 1.53 1.91 2.12 2.30 2.32 2.64
0.1 of the way from Y to Γ: -2.96 -2.84 -2.42 -2.34 -2.30 -1.82 -1.66 -0.53 1.40 1.60 1.64 1.73 2.10 2.38 2.44 2.52
0.2 of the way from Y to Γ: -2.99 -2.84 -2.40 -2.28 -2.26 -1.82 -1.66 -0.53 1.40 1.58 1.63 1.71 2.13 2.39 2.43 2.51
0.3 of the way from Y to Γ: -3.01 -2.85 -2.37 -2.25 -2.13 -1.81 -1.65 -0.53 1.39 1.53 1.61 1.71 2.16 2.40 2.43 2.51
0.4 of the way from Y to Γ: -3.02 -2.88 -2.33 -2.21 -2.01 -1.78 -1.62 -0.54 1.36 1.48 1.59 1.72 2.20 2.41 2.43 2.51
0.5 of the way from Y to Γ: -3.04 -2.90 -2.30 -2.16 -1.92 -1.74 -1.52 -0.55 1.28 1.45 1.58 1.74 2.23 2.41 2.45 2.51
0.6 of the way from Y to Γ: -3.05 -2.91 -2.27 -2.12 -1.88 -1.74 -1.34 -0.55 1.17 1.43 1.56 1.76 2.25 2.42 2.46 2.50
0.7 of the way from Y to Γ: -3.05 -2.92 -2.24 -2.08 -1.86 -1.75 -1.13 -0.55 1.05 1.42 1.55 1.79 2.27 2.42 2.48 2.50
0.8 of the way from Y to Γ: -3.04 -2.93 -2.23 -2.04 -1.84 -1.76 -0.94 -0.55 0.92 1.40 1.53 1.82 2.29 2.43 2.48 2.50
0.9 of the way from Y to Γ: -3.02 -2.94 -2.21 -2.02 -1.82 -1.78 -0.81 -0.54 0.83 1.40 1.53 1.83 2.30 2.43 2.48 2.50
0.1 of the way from Γ to Z: -3.03 -2.94 -2.21 -2.02 -1.83 -1.76 -0.77 -0.54 0.79 1.39 1.53 1.84 2.30 2.44 2.48 2.50
0.2 of the way from Γ to Z: -3.06 -2.94 -2.23 -2.03 -1.84 -1.72 -0.77 -0.57 0.79 1.39 1.53 1.85 2.30 2.44 2.48 2.51
0.3 of the way from Γ to Z: -3.10 -2.94 -2.24 -2.05 -1.84 -1.68 -0.78 -0.62 0.78 1.40 1.54 1.85 2.29 2.45 2.49 2.52
0.4 of the way from Γ to Z: -3.14 -2.93 -2.27 -2.08 -1.84 -1.63 -0.81 -0.67 0.78 1.40 1.56 1.86 2.28 2.46 2.49 2.53
0.5 of the way from Γ to Z: -3.17 -2.92 -2.29 -2.11 -1.82 -1.58 -0.87 -0.69 0.77 1.40 1.58 1.87 2.27 2.46 2.50 2.53
0.6 of the way from Γ to Z: -3.20 -2.90 -2.30 -2.14 -1.79 -1.53 -0.95 -0.71 0.77 1.41 1.59 1.89 2.26 2.44 2.51 2.54
0.7 of the way from Γ to Z: -3.20 -2.89 -2.32 -2.17 -1.76 -1.49 -1.05 -0.71 0.76 1.41 1.61 1.90 2.26 2.41 2.52 2.55
0.8 of the way from Γ to Z: -3.17 -2.87 -2.33 -2.19 -1.72 -1.44 -1.14 -0.71 0.76 1.41 1.63 1.91 2.26 2.38 2.53 2.55
0.9 of the way from Γ to Z: -3.15 -2.86 -2.33 -2.20 -1.70 -1.39 -1.23 -0.71 0.76 1.41 1.64 1.92 2.26 2.36 2.54 2.55
0.1 of the way from R_2 to Γ: -2.76 -2.68 -2.55 -2.45 -2.29 -1.68 -1.08 -0.90 1.48 1.64 1.72 1.83 1.94 2.34 2.43 2.56
0.2 of the way from R_2 to Γ: -2.80 -2.73 -2.48 -2.40 -2.20 -1.70 -1.12 -0.87 1.45 1.62 1.72 1.81 1.98 2.35 2.44 2.56
0.3 of the way from R_2 to Γ: -2.85 -2.77 -2.42 -2.33 -2.07 -1.72 -1.20 -0.82 1.40 1.60 1.70 1.80 2.02 2.37 2.45 2.57
0.4 of the way from R_2 to Γ: -2.91 -2.81 -2.37 -2.25 -1.90 -1.74 -1.28 -0.77 1.33 1.57 1.68 1.81 2.07 2.38 2.47 2.57
0.5 of the way from R_2 to Γ: -2.96 -2.85 -2.32 -2.18 -1.83 -1.63 -1.37 -0.71 1.25 1.53 1.65 1.81 2.12 2.40 2.48 2.56
0.6 of the way from R_2 to Γ: -3.00 -2.88 -2.29 -2.12 -1.84 -1.52 -1.36 -0.65 1.15 1.49 1.61 1.82 2.16 2.42 2.49 2.55
0.7 of the way from R_2 to Γ: -3.00 -2.92 -2.25 -2.08 -1.85 -1.60 -1.15 -0.61 1.03 1.45 1.58 1.83 2.21 2.44 2.49 2.54
0.8 of the way from R_2 to Γ: -2.99 -2.94 -2.23 -2.04 -1.85 -1.68 -0.96 -0.57 0.92 1.42 1.55 1.83 2.25 2.45 2.47 2.52
0.9 of the way from R_2 to Γ: -3.00 -2.95 -2.21 -2.02 -1.83 -1.75 -0.82 -0.54 0.83 1.40 1.53 1.84 2.29 2.45 2.47 2.51
0.1 of the way from Γ to T_2: -3.00 -2.96 -2.21 -2.02 -1.85 -1.74 -0.82 -0.54 0.83 1.40 1.53 1.83 2.30 2.43 2.48 2.50
0.2 of the way from Γ to T_2: -2.98 -2.97 -2.22 -2.04 -1.88 -1.68 -0.96 -0.57 0.92 1.42 1.55 1.81 2.29 2.44 2.49 2.52
0.3 of the way from Γ to T_2: -3.00 -2.93 -2.24 -2.07 -1.90 -1.62 -1.15 -0.62 1.04 1.46 1.57 1.78 2.28 2.44 2.49 2.53
0.4 of the way from Γ to T_2: -2.98 -2.88 -2.27 -2.11 -1.90 -1.58 -1.34 -0.68 1.16 1.51 1.59 1.74 2.26 2.44 2.50 2.54
0.5 of the way from Γ to T_2: -2.94 -2.83 -2.31 -2.16 -1.90 -1.66 -1.40 -0.75 1.27 1.56 1.61 1.71 2.24 2.44 2.50 2.53
0.6 of the way from Γ to T_2: -2.89 -2.78 -2.36 -2.22 -1.95 -1.76 -1.37 -0.83 1.37 1.61 1.62 1.69 2.21 2.44 2.50 2.53
0.7 of the way from Γ to T_2: -2.83 -2.74 -2.43 -2.28 -2.10 -1.74 -1.32 -0.91 1.46 1.61 1.65 1.68 2.19 2.43 2.50 2.52
0.8 of the way from Γ to T_2: -2.78 -2.69 -2.50 -2.34 -2.23 -1.69 -1.30 -0.99 1.53 1.59 1.67 1.70 2.16 2.42 2.50 2.50
0.9 of the way from Γ to T_2: -2.73 -2.65 -2.56 -2.41 -2.31 -1.64 -1.30 -1.03 1.57 1.59 1.66 1.73 2.14 2.41 2.49 2.49
0.1 of the way from U_2 to Γ: -3.19 -3.15 -2.33 -2.21 -1.73 -1.24 -1.06 -0.68 0.79 1.47 1.62 1.88 2.22 2.32 2.41 2.64
0.2 of the way from U_2 to Γ: -3.19 -3.15 -2.33 -2.19 -1.73 -1.30 -1.01 -0.68 0.79 1.46 1.61 1.89 2.21 2.33 2.42 2.64
0.3 of the way from U_2 to Γ: -3.19 -3.13 -2.32 -2.17 -1.73 -1.37 -0.95 -0.69 0.80 1.44 1.60 1.89 2.20 2.35 2.42 2.64
0.4 of the way from U_2 to Γ: -3.18 -3.10 -2.30 -2.14 -1.74 -1.45 -0.90 -0.68 0.80 1.42 1.59 1.89 2.19 2.38 2.42 2.64
0.5 of the way from U_2 to Γ: -3.14 -3.07 -2.29 -2.11 -1.76 -1.52 -0.84 -0.67 0.80 1.40 1.58 1.89 2.19 2.41 2.43 2.63
0.6 of the way from U_2 to Γ: -3.10 -3.03 -2.27 -2.08 -1.78 -1.60 -0.80 -0.65 0.80 1.39 1.56 1.88 2.21 2.43 2.44 2.61
0.7 of the way from U_2 to Γ: -3.06 -2.99 -2.25 -2.05 -1.80 -1.67 -0.78 -0.61 0.80 1.39 1.55 1.87 2.23 2.44 2.45 2.58
0.8 of the way from U_2 to Γ: -3.03 -2.97 -2.23 -2.03 -1.81 -1.73 -0.77 -0.57 0.80 1.39 1.54 1.85 2.27 2.44 2.46 2.54
0.9 of the way from U_2 to Γ: -3.02 -2.95 -2.21 -2.02 -1.81 -1.77 -0.77 -0.54 0.79 1.39 1.53 1.84 2.29 2.44 2.47 2.51
0.1 of the way from Γ to V_2: -3.03 -2.96 -2.21 -2.02 -1.83 -1.77 -0.81 -0.54 0.83 1.39 1.53 1.83 2.30 2.42 2.47 2.52
0.2 of the way from Γ to V_2: -3.03 -2.98 -2.23 -2.03 -1.84 -1.73 -0.94 -0.56 0.94 1.40 1.53 1.81 2.28 2.38 2.46 2.55
0.3 of the way from Γ to V_2: -3.03 -3.01 -2.24 -2.06 -1.84 -1.70 -1.13 -0.56 1.06 1.40 1.54 1.80 2.26 2.35 2.44 2.57
0.4 of the way from Γ to V_2: -3.05 -2.98 -2.27 -2.11 -1.84 -1.68 -1.33 -0.57 1.19 1.41 1.56 1.79 2.22 2.31 2.41 2.58
0.5 of the way from Γ to V_2: -3.06 -2.93 -2.30 -2.15 -1.85 -1.70 -1.48 -0.57 1.30 1.42 1.58 1.79 2.17 2.29 2.38 2.57
0.6 of the way from Γ to V_2: -3.05 -2.87 -2.34 -2.19 -1.95 -1.73 -1.53 -0.57 1.38 1.45 1.60 1.81 2.09 2.26 2.35 2.56
0.7 of the way from Γ to V_2: -3.00 -2.82 -2.38 -2.24 -2.09 -1.71 -1.56 -0.56 1.44 1.49 1.61 1.84 2.01 2.25 2.33 2.56
0.8 of the way from Γ to V_2: -2.95 -2.80 -2.41 -2.28 -2.21 -1.69 -1.57 -0.56 1.50 1.53 1.61 1.85 1.94 2.25 2.31 2.55
0.9 of the way from Γ to V_2: -2.89 -2.81 -2.43 -2.35 -2.25 -1.66 -1.60 -0.55 1.54 1.58 1.61 1.82 1.91 2.25 2.29 2.55
The density of states per eV and atom, smeared by 0.1 eV, against the energy in eV from the valence top. An orbital's share counts only what lies in the atoms' spheres. Energies with no states are left out. Columns: total, B p, O p, S p, V d, up, down.
-8.0: 0.22 0.02 0.13 0.00 0.01 0.11 0.11
-7.8: 0.35 0.04 0.20 0.00 0.02 0.20 0.15
-7.6: 0.49 0.06 0.28 0.00 0.02 0.25 0.24
-7.4: 0.49 0.06 0.27 0.00 0.02 0.25 0.25
-7.2: 0.45 0.05 0.25 0.00 0.03 0.24 0.21
-7.0: 0.36 0.04 0.20 0.00 0.02 0.16 0.20
-6.8: 0.30 0.03 0.16 0.01 0.02 0.16 0.14
-6.6: 0.39 0.03 0.20 0.01 0.02 0.20 0.19
-6.4: 0.47 0.03 0.26 0.01 0.05 0.27 0.20
-6.2: 0.57 0.03 0.32 0.01 0.07 0.26 0.31
-6.0: 0.43 0.02 0.23 0.01 0.04 0.20 0.23
-5.8: 0.40 0.01 0.20 0.01 0.03 0.19 0.21
-5.6: 0.51 0.01 0.24 0.03 0.03 0.26 0.25
-5.4: 0.57 0.01 0.24 0.04 0.03 0.30 0.27
-5.2: 0.70 0.01 0.30 0.05 0.04 0.36 0.34
-5.0: 0.71 0.01 0.31 0.06 0.04 0.34 0.37
-4.8: 0.66 0.01 0.32 0.04 0.04 0.33 0.33
-4.6: 0.71 0.01 0.36 0.04 0.04 0.36 0.35
-4.4: 0.77 0.01 0.42 0.03 0.04 0.37 0.40
-4.2: 0.73 0.01 0.40 0.03 0.04 0.36 0.37
-4.0: 0.62 0.01 0.35 0.03 0.04 0.32 0.29
-3.8: 0.64 0.01 0.37 0.03 0.04 0.35 0.30
-3.6: 0.70 0.01 0.41 0.03 0.04 0.34 0.35
-3.4: 0.65 0.00 0.38 0.03 0.03 0.31 0.34
-3.2: 0.57 0.00 0.33 0.03 0.03 0.25 0.31
-3.0: 0.41 0.00 0.27 0.01 0.02 0.19 0.22
-2.8: 0.26 0.00 0.18 0.01 0.01 0.12 0.14
-2.6: 0.18 0.00 0.12 0.01 0.01 0.10 0.09
-2.4: 0.44 0.00 0.28 0.02 0.02 0.23 0.21
-2.2: 0.34 0.00 0.22 0.01 0.01 0.16 0.18
-2.0: 0.22 0.00 0.06 0.04 0.01 0.16 0.06
-1.8: 0.37 0.00 0.03 0.09 0.02 0.20 0.17
-1.6: 0.26 0.00 0.02 0.06 0.02 0.10 0.16
-1.4: 0.18 0.00 0.01 0.04 0.02 0.08 0.10
-1.2: 0.15 0.00 0.01 0.03 0.02 0.09 0.07
-1.0: 0.21 0.00 0.01 0.04 0.07 0.16 0.06
-0.8: 0.34 0.00 0.02 0.04 0.16 0.25 0.09
-0.6: 0.32 0.00 0.02 0.03 0.16 0.23 0.09
-0.4: 0.36 0.00 0.03 0.01 0.24 0.35 0.01
-0.2: 0.36 0.00 0.03 0.01 0.25 0.36 0.00
0.0: 0.08 0.00 0.01 0.01 0.05 0.08 0.00
0.2: 0.02 0.00 0.00 0.00 0.01 0.02 0.00
0.4: 0.20 0.00 0.02 0.00 0.14 0.20 0.00
0.6: 0.20 0.00 0.02 0.00 0.14 0.20 0.01
0.8: 0.07 0.00 0.01 0.01 0.02 0.03 0.04
1.0: 0.27 0.00 0.05 0.01 0.16 0.26 0.01
1.2: 0.21 0.00 0.03 0.02 0.11 0.14 0.08
1.4: 0.23 0.00 0.01 0.02 0.13 0.06 0.17
1.6: 0.59 0.00 0.06 0.02 0.40 0.28 0.31
1.8: 0.38 0.00 0.03 0.02 0.23 0.19 0.19
2.0: 0.20 0.00 0.01 0.02 0.11 0.07 0.12
2.2: 0.28 0.00 0.01 0.01 0.18 0.09 0.19
2.4: 0.52 0.01 0.03 0.01 0.35 0.19 0.32
2.6: 0.51 0.01 0.04 0.01 0.36 0.17 0.35
2.8: 0.49 0.01 0.03 0.01 0.33 0.19 0.30
3.0: 0.55 0.01 0.04 0.01 0.38 0.18 0.37
3.2: 0.68 0.01 0.06 0.02 0.46 0.22 0.46
3.4: 0.54 0.01 0.04 0.02 0.36 0.19 0.35
3.6: 0.40 0.01 0.03 0.02 0.22 0.15 0.25
3.8: 0.39 0.01 0.04 0.02 0.21 0.12 0.27
4.0: 0.39 0.01 0.04 0.02 0.20 0.14 0.25
4.2: 0.27 0.01 0.03 0.02 0.12 0.14 0.13
4.4: 0.22 0.01 0.03 0.02 0.07 0.15 0.07
4.6: 0.26 0.02 0.02 0.03 0.06 0.14 0.13
4.8: 0.21 0.01 0.02 0.02 0.06 0.02 0.18
5.0: 0.18 0.01 0.03 0.01 0.07 0.04 0.15
5.2: 0.23 0.03 0.04 0.01 0.06 0.11 0.11
5.4: 0.20 0.03 0.04 0.01 0.03 0.10 0.10
5.6: 0.22 0.02 0.05 0.00 0.03 0.11 0.11
5.8: 0.18 0.02 0.04 0.00 0.03 0.06 0.13
6.0: 0.12 0.02 0.02 0.00 0.01 0.05 0.06
6.2: 0.20 0.06 0.03 0.00 0.01 0.13 0.07
6.4: 0.15 0.04 0.03 0.00 0.01 0.04 0.11
6.6: 0.08 0.01 0.01 0.00 0.00 0.04 0.04
6.8: 0.16 0.01 0.02 0.00 0.01 0.10 0.06
7.0: 0.26 0.02 0.03 0.01 0.01 0.14 0.12
7.2: 0.26 0.02 0.03 0.01 0.01 0.13 0.12
7.4: 0.26 0.02 0.02 0.01 0.01 0.13 0.13
7.6: 0.25 0.02 0.02 0.01 0.01 0.12 0.12
7.8: 0.25 0.03 0.02 0.01 0.01 0.13 0.12
8.0: 0.23 0.02 0.02 0.00 0.01 0.11 0.11
8.2: 0.26 0.02 0.02 0.01 0.01 0.13 0.13
8.4: 0.25 0.02 0.02 0.01 0.01 0.13 0.12
8.6: 0.30 0.02 0.02 0.01 0.01 0.18 0.12
8.8: 0.30 0.02 0.02 0.01 0.01 0.14 0.16
9.0: 0.32 0.02 0.02 0.01 0.01 0.17 0.15
9.2: 0.32 0.01 0.02 0.01 0.01 0.16 0.16
9.4: 0.30 0.01 0.02 0.01 0.01 0.14 0.16
9.6: 0.29 0.01 0.02 0.01 0.01 0.14 0.15
9.8: 0.30 0.01 0.02 0.01 0.01 0.16 0.13
10.0: 0.29 0.01 0.02 0.01 0.01 0.14 0.16
10.2: 0.29 0.01 0.02 0.01 0.01 0.14 0.15
10.4: 0.25 0.01 0.02 0.01 0.01 0.12 0.13
10.6: 0.28 0.01 0.02 0.01 0.01 0.16 0.12
10.8: 0.35 0.01 0.02 0.01 0.01 0.17 0.18
11.0: 0.31 0.01 0.02 0.01 0.01 0.15 0.16
11.2: 0.31 0.01 0.02 0.01 0.01 0.14 0.17
11.4: 0.30 0.01 0.02 0.01 0.01 0.16 0.14
11.6: 0.32 0.01 0.02 0.01 0.01 0.16 0.15
11.8: 0.39 0.01 0.03 0.01 0.01 0.22 0.17
12.0: 0.45 0.02 0.03 0.01 0.01 0.22 0.23
12.2: 0.41 0.02 0.03 0.01 0.01 0.19 0.22
12.4: 0.39 0.01 0.03 0.01 0.01 0.21 0.18
12.6: 0.45 0.02 0.04 0.01 0.01 0.24 0.21
12.8: 0.44 0.02 0.04 0.01 0.01 0.20 0.24
13.0: 0.46 0.02 0.04 0.01 0.01 0.26 0.20
13.2: 0.43 0.02 0.04 0.01 0.01 0.21 0.22
13.4: 0.42 0.02 0.04 0.01 0.01 0.21 0.21
13.6: 0.38 0.02 0.03 0.01 0.01 0.20 0.18

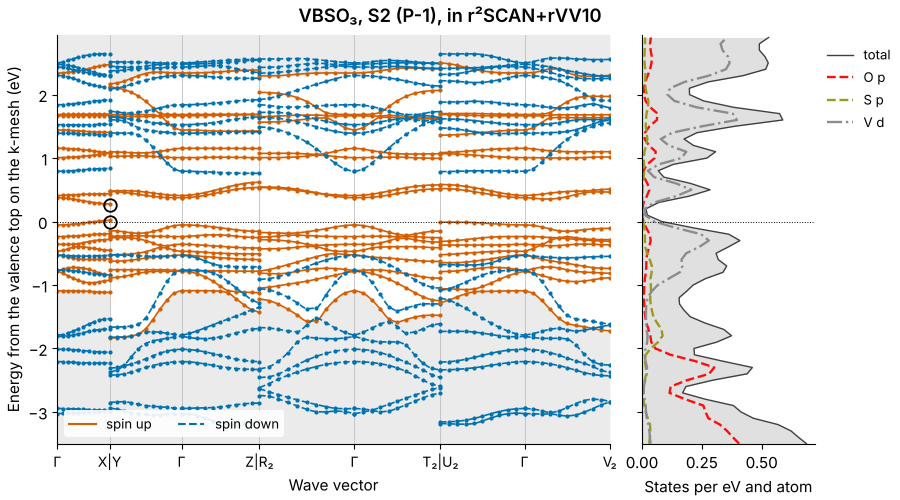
Bands and density of states of S2, in its cell of 24 atoms. The gap is 0.26 eV and direct. The valence top lies at X with most weight on V d, and the conduction bottom at X with most on V d. Dots are calculated levels and lines join them in order of energy; only 16 bands round the valence top were kept for each spin, and any others lie in the grey areas. Rings mark the band edges.

S35, an ordered state, has 24 atoms in the cell that was calculated.
Relaxed:
P43; a 6.980, b 6.980, c 5.359, α 90.0, β 90.0, γ 90.0
V 4a 0.821 0.479 0.884
B 4a 0.454 0.271 0.667
S 4a 0.846 0.003 0.538
O 4a 0.638 0.645 0.389
O 4a 0.074 0.510 0.012
O 4a 0.297 0.654 0.687
V has 6 S/O at 1.91–2.65 Å; B has 4 O at 1.45–1.49 Å; S–S contacts of 2.03 Å.
By those neighbours, the V polyhedra share corners with one another and form a three-dimensional network; the B polyhedra share corners with one another and form chains. All the bonds between cations and anions together form a three-dimensional network.
Volume 10.88 Å³/atom. Energy +42.2 meV/atom above DFT's lowest, where the learned potential had +15.4 above its own lowest of these.
On the final k-mesh, 5×4×4, the largest force is 0.014 eV/Å.
The gap is 0.46 eV, and the smallest direct one 0.49 eV.
The valence top lies at 0.5 of the way from M to Γ in the up spin, and is 82% V d and 16% O p. Its inverse masses along x, y and z are 0.21, 0.09 and 0.14 per electron mass.
The conduction bottom lies at Γ in the up spin, and is 38% V d, 38% S p, 15% S s and 6% O p. Its inverse masses along x, y and z are 1.12, 1.12 and 2.55 per electron mass.
The net moment's size is 8.00 μB for the 24 atoms, with V 1.74 in the atoms' spheres.
The relaxation and the bands in r²SCAN+rVV10 took 2241 s on 16 CPU cores (AMD EPYC), not counting earlier runs of it.

S40, an ordered state, has 48 atoms in the cell that was calculated.
Its relaxation, from the learned potential's structure, with the volume in Å³/atom, the pressure in GPa, the largest force in eV/Å and the energy in meV/atom above the last step's:
13.658 +0.11 1.075 +6.27
13.417 +0.51 1.129 +6.53
13.589 +0.05 0.855 +2.28
13.447 +0.36 0.442 +1.53
13.535 +0.21 0.250 +0.42
13.619 -0.38 0.316 +0.53
13.575 +0.01 0.092 +0.10
13.565 +0.03 0.041 +0.05
13.585 -0.03 0.027 0.00
Relaxed:
P-1; a 6.171, b 10.312, c 11.322, α 106.3, β 95.4, γ 106.2
V 2i 0.110 0.983 0.757
V 2i 0.940 0.246 0.092
V 2i 0.645 0.499 0.765
V 2i 0.435 0.766 0.110
B 2i 0.500 0.718 0.834
B 2i 0.401 0.058 0.235
B 2i 0.078 0.268 0.852
B 2i 0.856 0.514 0.227
S 2i 0.059 0.798 0.576
S 2i 0.157 0.985 0.540
S 2i 0.532 0.298 0.579
S 2i 0.654 0.479 0.539
O 2i 0.526 0.961 0.213
O 2i 0.612 0.248 0.058
O 2i 0.721 0.696 0.861
O 2i 0.490 0.806 0.761
O 2i 0.814 0.988 0.743
O 2i 0.887 0.084 0.106
O 2i 0.009 0.439 0.212
O 2i 0.087 0.739 0.074
O 2i 0.226 0.192 0.856
O 2i 0.091 0.350 0.774
O 2i 0.359 0.556 0.758
O 2i 0.386 0.597 0.130
V has 5 or 6 S/O at 1.67–2.51 Å; B has 3 or 4 O at 1.35–1.59 Å; S–S contacts of 2.00–2.22 Å.
By those neighbours, the V polyhedra share corners and edges with one another and form chains; the B polyhedra share corners with one another and form isolated groups. All the bonds between cations and anions together form sheets.

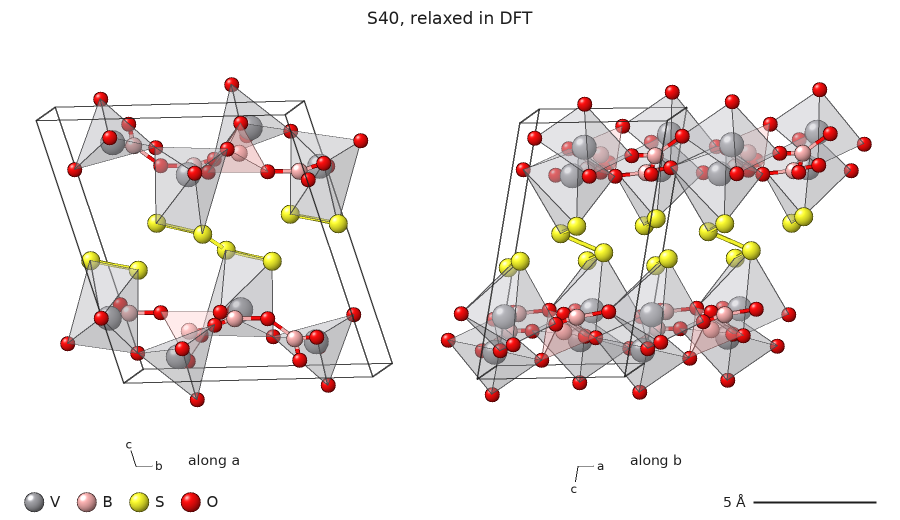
S40, relaxed in DFT, seen along a (left) and along b (right), with its conventional cell outlined. Polyhedra are drawn round V and B where four to nine neighbours enclose it.

Volume 13.59 Å³/atom. Energy +20.2 meV/atom above DFT's lowest, where the learned potential had +16.6 above its own lowest of these.
On the final k-mesh, 4×3×2, the largest force is 0.032 eV/Å.
The gap is 0.57 eV, and the smallest direct one 0.62 eV.
The valence top lies at k = (0.000, 0.000, 0.500) in the calculated cell's axes in the up spin, and is 80% V d, 13% O p and 6% S p. Its inverse masses along x, y and z are 0.15, 0.50 and 0.30 per electron mass.
The conduction bottom lies at k = (0.500, 0.333, 0.000) in the calculated cell's axes in the up spin, and is 82% V d and 12% O p. Its inverse masses along x, y and z are 0.09, 0.19 and 0.18 per electron mass.
The net moment's size is 12.00 μB for the 48 atoms, with O -0.16 to 0.03 and V 1.32 to 1.46 in the atoms' spheres.
The relaxation and the bands in r²SCAN+rVV10 took 11061 s on 16 CPU cores (AMD EPYC).
The density of states per eV and atom, smeared by 0.1 eV, against the energy in eV from the valence top. An orbital's share counts only what lies in the atoms' spheres. Energies with no states are left out. Columns: total, B p, O p, V d, up, down.
-8.0: 0.31 0.04 0.18 0.01 0.16 0.15
-7.8: 0.36 0.05 0.21 0.02 0.18 0.18
-7.6: 0.39 0.05 0.22 0.02 0.20 0.19
-7.4: 0.39 0.05 0.22 0.02 0.19 0.20
-7.2: 0.27 0.03 0.15 0.01 0.14 0.13
-7.0: 0.42 0.03 0.19 0.03 0.23 0.18
-6.8: 0.51 0.03 0.21 0.04 0.26 0.25
-6.6: 0.48 0.02 0.22 0.04 0.26 0.22
-6.4: 0.48 0.02 0.23 0.05 0.23 0.25
-6.2: 0.53 0.02 0.26 0.05 0.27 0.26
-6.0: 0.54 0.01 0.27 0.04 0.27 0.27
-5.8: 0.70 0.01 0.35 0.06 0.37 0.34
-5.6: 0.74 0.01 0.36 0.06 0.36 0.39
-5.4: 0.71 0.01 0.36 0.06 0.36 0.36
-5.2: 0.69 0.01 0.36 0.06 0.35 0.34
-5.0: 0.70 0.01 0.37 0.05 0.35 0.35
-4.8: 0.66 0.01 0.35 0.04 0.32 0.33
-4.6: 0.64 0.01 0.34 0.04 0.31 0.33
-4.4: 0.65 0.01 0.35 0.03 0.33 0.32
-4.2: 0.71 0.01 0.38 0.04 0.35 0.36
-4.0: 0.82 0.01 0.46 0.03 0.40 0.42
-3.8: 0.68 0.01 0.41 0.03 0.32 0.36
-3.6: 0.53 0.00 0.33 0.02 0.26 0.27
-3.4: 0.44 0.00 0.28 0.02 0.23 0.22
-3.2: 0.47 0.00 0.32 0.02 0.23 0.25
-3.0: 0.32 0.00 0.16 0.01 0.16 0.16
-2.8: 0.28 0.00 0.12 0.01 0.13 0.15
-2.6: 0.30 0.00 0.16 0.01 0.15 0.15
-2.4: 0.11 0.00 0.05 0.01 0.05 0.06
-2.2: 0.18 0.00 0.03 0.01 0.11 0.07
-2.0: 0.21 0.00 0.03 0.02 0.11 0.11
-1.8: 0.16 0.00 0.01 0.02 0.08 0.08
-1.6: 0.19 0.00 0.01 0.02 0.10 0.09
-1.4: 0.19 0.00 0.01 0.03 0.12 0.08
-1.2: 0.27 0.00 0.02 0.09 0.18 0.09
-1.0: 0.24 0.00 0.02 0.10 0.14 0.11
-0.8: 0.25 0.00 0.02 0.18 0.23 0.01
-0.6: 0.24 0.00 0.02 0.17 0.24 0.00
-0.4: 0.22 0.00 0.01 0.14 0.22 0.00
-0.2: 0.25 0.00 0.02 0.17 0.25 0.00
0.0: 0.08 0.00 0.01 0.06 0.08 0.00
0.4: 0.01 0.00 0.00 0.01 0.01 0.00
0.6: 0.18 0.00 0.02 0.12 0.18 0.00
0.8: 0.36 0.00 0.04 0.24 0.36 0.00
1.0: 0.23 0.00 0.04 0.14 0.21 0.02
1.2: 0.14 0.00 0.02 0.06 0.08 0.06
1.4: 0.20 0.00 0.01 0.09 0.10 0.10
1.6: 0.64 0.01 0.05 0.39 0.37 0.27
1.8: 0.64 0.01 0.05 0.39 0.29 0.36
2.0: 0.59 0.00 0.05 0.35 0.23 0.36
2.2: 0.54 0.00 0.03 0.28 0.16 0.37
2.4: 0.44 0.00 0.03 0.23 0.13 0.31
2.6: 0.53 0.01 0.03 0.32 0.11 0.42
2.8: 0.57 0.01 0.04 0.36 0.16 0.41
3.0: 0.65 0.01 0.06 0.42 0.23 0.41
3.2: 0.54 0.01 0.05 0.34 0.20 0.34
3.4: 0.43 0.01 0.04 0.25 0.18 0.25
3.6: 0.35 0.01 0.04 0.21 0.11 0.24
3.8: 0.39 0.01 0.04 0.22 0.16 0.22
4.0: 0.28 0.01 0.03 0.15 0.14 0.15
4.2: 0.13 0.00 0.01 0.06 0.03 0.10
4.4: 0.24 0.01 0.03 0.11 0.04 0.21
4.6: 0.21 0.00 0.02 0.07 0.06 0.15
4.8: 0.13 0.00 0.01 0.02 0.06 0.07
5.0: 0.12 0.01 0.01 0.01 0.06 0.06
5.2: 0.23 0.05 0.04 0.02 0.15 0.08
5.4: 0.23 0.04 0.04 0.02 0.09 0.14
5.6: 0.17 0.02 0.02 0.01 0.07 0.09
5.8: 0.22 0.03 0.04 0.01 0.12 0.09
6.0: 0.29 0.04 0.05 0.02 0.16 0.13
6.2: 0.30 0.04 0.05 0.02 0.14 0.15
6.4: 0.26 0.03 0.04 0.01 0.13 0.13
6.6: 0.27 0.02 0.03 0.01 0.13 0.14
6.8: 0.21 0.01 0.01 0.01 0.09 0.12

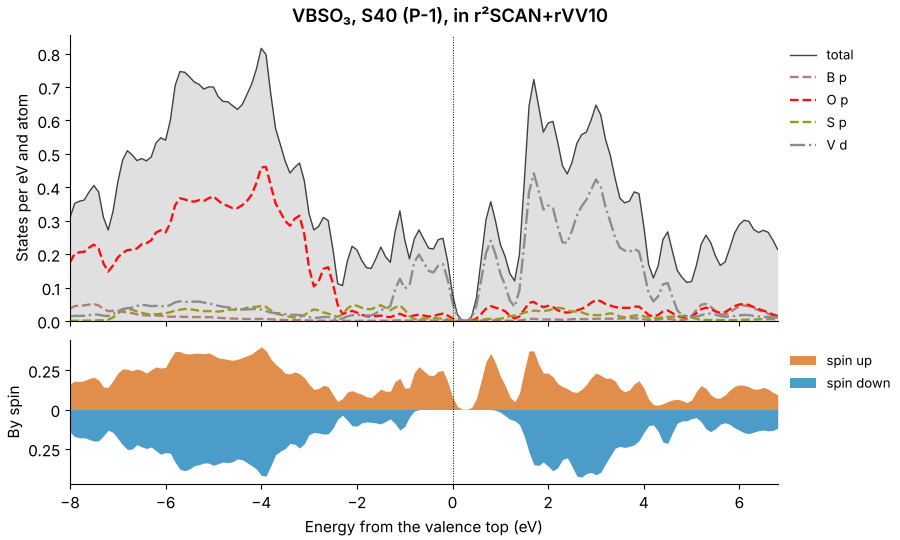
Density of states of S40, smeared by 0.1 eV. The gap on the k-mesh is 0.57 eV. The valence top has most weight on V d, and the conduction bottom on V d. No bands along a path were calculated for this cell of 48 atoms.

S52, an ordered state, has 24 atoms in the cell that was calculated.
Relaxed:
P-1; a 5.514, b 6.094, c 10.780, α 82.2, β 82.1, γ 70.5
V 2i 0.070 0.662 0.746
V 2i 0.505 0.131 0.400
B 2i 0.566 0.345 0.622
B 2i 0.974 0.800 0.293
S 2i 0.833 0.775 0.943
S 2i 0.207 0.651 0.952
O 2i 0.818 0.035 0.298
O 2i 0.538 0.795 0.432
O 2i 0.412 0.565 0.647
O 2i 0.817 0.258 0.638
O 2i 0.083 0.345 0.770
O 2i 0.205 0.223 0.345
V has 5 or 6 S/O at 1.72–2.43 Å; B has 3 O at 1.32–1.41 Å; S–S contacts of 1.96 Å; V–V contacts of 2.51 Å.
By those neighbours, the V polyhedra share corners and edges with one another and form chains; the B polyhedra share corners with one another and form isolated groups. All the bonds between cations and anions together form sheets.
Volume 14.03 Å³/atom. Energy +57.5 meV/atom above DFT's lowest, where the learned potential had +18.3 above its own lowest of these.
On the final k-mesh, 7×6×3, the largest force is 0.029 eV/Å.
The gap is 0.54 eV, and direct.
The valence top lies at Y in the up spin, and is 83% V d and 11% O p. Its inverse masses along x, y and z are 0.46, 0.27 and 0.54 per electron mass.
The conduction bottom lies at Y in the up spin, and is 65% V d, 18% O p and 13% S p. Its inverse masses along x, y and z are 0.58, 0.71 and 0.86 per electron mass.
The net moment's size is 4.00 μB for the 24 atoms, with O -0.12 to 0.02 and V 0.50 to 1.35 in the atoms' spheres.
The relaxation and the bands in r²SCAN+rVV10 took 6019 s on 16 CPU cores (AMD EPYC), not counting earlier runs of it.

S53, an ordered state, has 48 atoms in the cell that was calculated.
Its relaxation, from the learned potential's structure, with the volume in Å³/atom, the pressure in GPa, the largest force in eV/Å and the energy in meV/atom above the last step's:
12.676 +2.28 2.477 +79.23
12.930 +1.61 2.779 +76.15
13.140 +0.92 2.531 +67.17
13.257 +0.51 2.054 +47.32
13.384 +0.07 1.829 +35.30
13.585 -0.47 1.412 +26.52
13.676 -0.73 1.358 +19.54
13.729 -0.70 1.153 +15.33
13.781 +0.02 1.081 +13.03
13.760 -0.38 0.824 +10.24
13.808 -0.77 1.374 +10.46
13.786 -0.39 0.607 +8.33
13.722 -0.04 0.544 +8.04
13.800 -0.49 0.323 +7.37
13.801 -0.59 0.541 +7.78
13.781 -0.23 0.278 +6.74
13.781 -0.16 0.828 +2.73
13.506 +0.28 0.795 +3.18
13.637 -0.06 0.594 +1.43
13.545 +0.26 0.344 +1.01
13.621 +0.12 0.266 +0.57
13.697 -0.22 0.625 +1.39
13.653 -0.05 0.354 +0.43
13.623 +0.05 0.370 +0.43
13.609 +0.08 0.214 +0.22
13.633 -0.08 0.148 +0.29
13.609 +0.10 0.068 +0.04
13.641 -0.11 0.142 +0.06
13.609 +0.01 0.031 0.00
Relaxed:
P-1; a 6.167, b 10.312, c 10.814, α 96.8, β 93.0, γ 106.2
V 2i 0.268 0.893 0.251
V 2i 0.610 0.806 0.588
V 2i 0.734 0.380 0.274
V 2i 0.119 0.288 0.614
B 2i 0.915 0.196 0.339
B 2i 0.217 0.063 0.739
B 2i 0.349 0.658 0.349
B 2i 0.759 0.603 0.720
S 2i 0.237 0.993 0.073
S 2i 0.127 0.789 0.029
S 2i 0.744 0.487 0.088
S 2i 0.600 0.285 0.052
O 2i 0.082 0.150 0.722
O 2i 0.921 0.788 0.553
O 2i 0.706 0.231 0.367
O 2i 0.890 0.073 0.262
O 2i 0.557 0.881 0.237
O 2i 0.670 0.975 0.607
O 2i 0.600 0.671 0.703
O 2i 0.447 0.292 0.578
O 2i 0.201 0.734 0.349
O 2i 0.298 0.533 0.277
O 2i 0.018 0.321 0.267
O 2i 0.181 0.467 0.624
V has 5 or 6 S/O at 1.67–2.51 Å; B has 3 or 4 O at 1.35–1.58 Å; S–S contacts of 2.01–2.21 Å.
By those neighbours, the V polyhedra share corners and edges with one another and form chains; the B polyhedra share corners with one another and form isolated groups. All the bonds between cations and anions together form sheets.

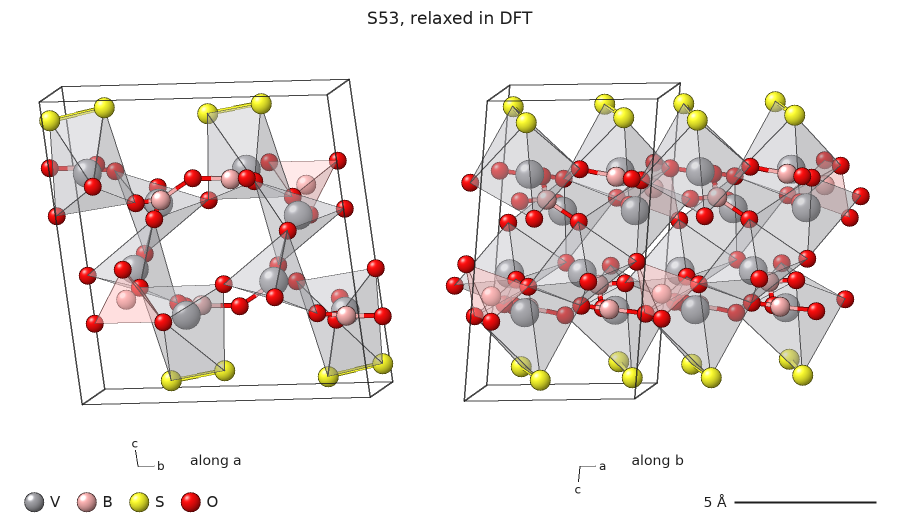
S53, relaxed in DFT, seen along a (left) and along b (right), with its conventional cell outlined. Polyhedra are drawn round V and B where four to nine neighbours enclose it.

Volume 13.61 Å³/atom. Energy +19.1 meV/atom above DFT's lowest, where the learned potential had +18.4 above its own lowest of these.
On the final k-mesh, 6×4×3, the largest force is 0.032 eV/Å.
The gap is 0.70 eV, and the smallest direct one 0.73 eV.
The valence top lies at k = (0.000, 0.000, 0.000) in the calculated cell's axes in the up spin, and is 80% V d, 12% O p and 6% S p. Its inverse masses along x, y and z are 0.21, 0.35 and 0.12 per electron mass.
The conduction bottom lies at k = (0.500, 0.500, 0.000) in the calculated cell's axes in the up spin, and is 84% V d and 11% O p. Its inverse masses along x, y and z are 0.05, 0.43 and 0.29 per electron mass.
The net moment's size is 12.00 μB for the 48 atoms, with O -0.16 to 0.03 and V 1.29 to 1.47 in the atoms' spheres.
The relaxation and the bands in r²SCAN+rVV10 took 33607 s on 16 CPU cores (Intel(R) Xeon(R) Processor), not counting earlier runs of it.
The density of states per eV and atom, smeared by 0.1 eV, against the energy in eV from the valence top. An orbital's share counts only what lies in the atoms' spheres. Energies with no states are left out. Columns: total, B p, O p, V d, up, down.
-8.0: 0.25 0.03 0.14 0.01 0.13 0.12
-7.8: 0.33 0.04 0.19 0.01 0.18 0.16
-7.6: 0.38 0.05 0.22 0.02 0.19 0.19
-7.4: 0.42 0.05 0.23 0.02 0.21 0.21
-7.2: 0.31 0.03 0.17 0.02 0.14 0.17
-7.0: 0.33 0.03 0.16 0.02 0.18 0.14
-6.8: 0.51 0.03 0.22 0.04 0.27 0.24
-6.6: 0.46 0.02 0.20 0.04 0.22 0.23
-6.4: 0.48 0.02 0.23 0.05 0.26 0.22
-6.2: 0.52 0.02 0.25 0.05 0.26 0.26
-6.0: 0.54 0.02 0.27 0.04 0.26 0.28
-5.8: 0.61 0.01 0.30 0.05 0.32 0.29
-5.6: 0.76 0.01 0.37 0.06 0.38 0.38
-5.4: 0.73 0.01 0.36 0.06 0.35 0.38
-5.2: 0.67 0.01 0.34 0.06 0.34 0.33
-5.0: 0.71 0.01 0.37 0.05 0.37 0.34
-4.8: 0.68 0.01 0.36 0.05 0.33 0.35
-4.6: 0.65 0.01 0.35 0.04 0.32 0.33
-4.4: 0.65 0.01 0.34 0.04 0.32 0.33
-4.2: 0.66 0.01 0.36 0.03 0.33 0.33
-4.0: 0.76 0.01 0.42 0.04 0.38 0.38
-3.8: 0.80 0.01 0.46 0.03 0.37 0.43
-3.6: 0.55 0.00 0.34 0.02 0.27 0.28
-3.4: 0.47 0.00 0.30 0.02 0.23 0.24
-3.2: 0.47 0.00 0.31 0.02 0.25 0.22
-3.0: 0.39 0.00 0.26 0.01 0.18 0.22
-2.8: 0.28 0.00 0.10 0.01 0.14 0.13
-2.6: 0.35 0.00 0.17 0.01 0.17 0.18
-2.4: 0.20 0.00 0.11 0.01 0.08 0.12
-2.2: 0.11 0.00 0.02 0.01 0.08 0.03
-2.0: 0.23 0.00 0.03 0.02 0.12 0.11
-1.8: 0.18 0.00 0.02 0.02 0.09 0.09
-1.6: 0.15 0.00 0.01 0.01 0.07 0.08
-1.4: 0.21 0.00 0.02 0.03 0.12 0.09
-1.2: 0.23 0.00 0.02 0.07 0.17 0.07
-1.0: 0.30 0.00 0.02 0.12 0.17 0.13
-0.8: 0.17 0.00 0.01 0.10 0.13 0.04
-0.6: 0.28 0.00 0.02 0.20 0.28 0.00
-0.4: 0.22 0.00 0.01 0.15 0.22 0.00
-0.2: 0.29 0.00 0.02 0.20 0.29 0.00
0.0: 0.14 0.00 0.01 0.10 0.14 0.00
0.6: 0.06 0.00 0.01 0.04 0.06 0.00
0.8: 0.32 0.00 0.04 0.22 0.32 0.00
1.0: 0.29 0.00 0.04 0.19 0.29 0.00
1.2: 0.18 0.00 0.03 0.11 0.16 0.02
1.4: 0.13 0.00 0.01 0.04 0.04 0.09
1.6: 0.43 0.00 0.04 0.24 0.25 0.19
1.8: 0.70 0.01 0.06 0.43 0.36 0.34
2.0: 0.67 0.01 0.05 0.40 0.29 0.38
2.2: 0.58 0.00 0.04 0.31 0.19 0.39
2.4: 0.44 0.00 0.02 0.23 0.13 0.31
2.6: 0.44 0.00 0.03 0.24 0.12 0.32
2.8: 0.57 0.01 0.04 0.35 0.12 0.44
3.0: 0.62 0.01 0.06 0.41 0.19 0.43
3.2: 0.61 0.01 0.06 0.40 0.22 0.39
3.4: 0.47 0.01 0.04 0.28 0.20 0.27
3.6: 0.35 0.01 0.04 0.21 0.13 0.22
3.8: 0.37 0.01 0.04 0.21 0.13 0.24
4.0: 0.39 0.01 0.04 0.21 0.18 0.21
4.2: 0.16 0.00 0.02 0.08 0.06 0.09
4.4: 0.17 0.00 0.02 0.08 0.03 0.14
4.6: 0.26 0.01 0.03 0.11 0.05 0.21
4.8: 0.15 0.00 0.01 0.03 0.07 0.08
5.0: 0.12 0.00 0.01 0.02 0.04 0.07
5.2: 0.15 0.03 0.02 0.01 0.10 0.05
5.4: 0.25 0.05 0.04 0.02 0.14 0.11
5.6: 0.22 0.03 0.03 0.02 0.09 0.13
5.8: 0.21 0.02 0.03 0.01 0.10 0.10
6.0: 0.26 0.03 0.04 0.01 0.15 0.11
6.2: 0.33 0.05 0.06 0.02 0.16 0.17
6.4: 0.24 0.03 0.04 0.01 0.11 0.13
6.6: 0.26 0.02 0.03 0.01 0.14 0.12
6.8: 0.24 0.02 0.02 0.01 0.11 0.13

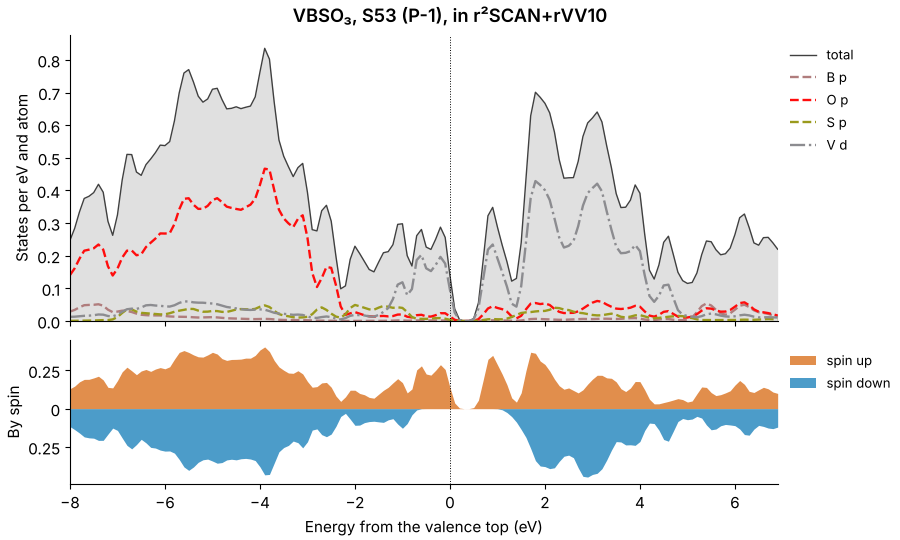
Density of states of S53, smeared by 0.1 eV. The gap on the k-mesh is 0.70 eV. The valence top has most weight on V d, and the conduction bottom on V d. No bands along a path were calculated for this cell of 48 atoms.

S7, an ordered state that relaxes into another polymorph, has 24 atoms in the cell that was calculated.
Its relaxation, from the learned potential's structure, with the volume in Å³/atom, the pressure in GPa, the largest force in eV/Å and the energy in meV/atom above the last step's:
12.042 +2.25 1.718 +30.50
12.284 +0.74 1.671 +30.36
12.148 +1.14 1.070 +9.39
12.266 -0.07 1.128 +5.77
12.251 +0.53 0.519 +2.64
12.239 -0.70 0.508 +1.85
12.244 -0.04 0.212 +0.43
12.247 +0.13 0.245 +0.35
12.245 +0.02 0.028 0.00
Relaxed:
P-1; a 5.980, b 6.351, c 8.406, α 90.8, β 101.4, γ 109.5
V 2i 0.314 0.233 0.182
V 2i 0.492 0.184 0.859
B 2i 0.980 0.753 0.148
B 2i 0.142 0.684 0.818
S 2i 0.543 0.273 0.462
S 2i 0.703 0.916 0.426
O 2i 0.782 0.109 0.826
O 2i 0.384 0.820 0.886
O 2i 0.587 0.465 0.837
O 2i 0.921 0.542 0.197
O 2i 0.798 0.824 0.067
O 2i 0.025 0.221 0.233
V has 5 or 6 S/O at 1.71–2.44 Å (uncounted ones from 2.21); B has 3 O at 1.34–1.41 Å; S–S contacts of 1.97 Å.
By those neighbours, the V polyhedra share corners and edges with one another and form chains; the B polyhedra share corners with one another and form isolated groups. All the bonds between cations and anions together form sheets.

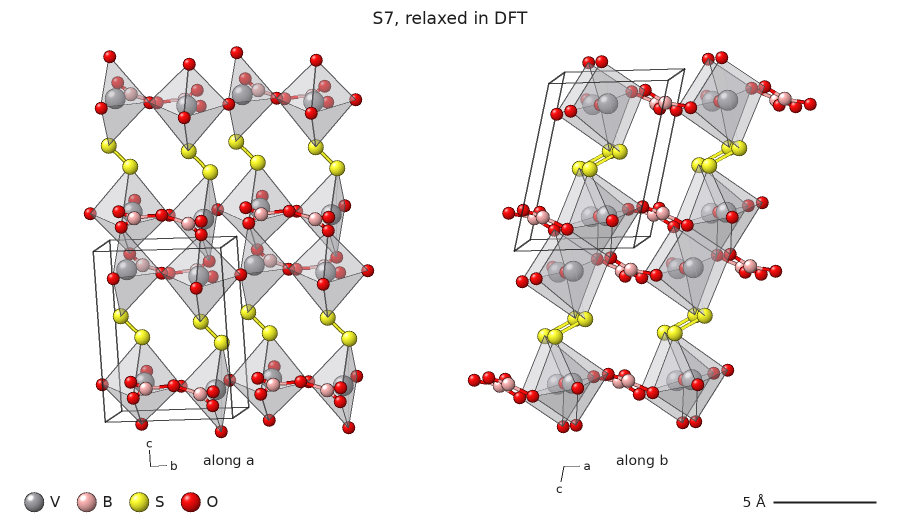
S7, relaxed in DFT, seen along a (left) and along b (right), with its conventional cell outlined. Polyhedra are drawn round V.

Volume 12.24 Å³/atom. Energy 0.0 meV/atom above DFT's lowest, where the learned potential had +6.5 above its own lowest of these.
On the final k-mesh, 6×6×4, the largest force is 0.030 eV/Å.
The gap is 0.26 eV, and direct.
The valence top lies at X in the up spin, and is 73% V d, 19% S p and 6% O p. Its inverse masses along x, y and z are 0.13, 1.92 and 0.47 per electron mass.
The conduction bottom lies at X in the up spin, and is 83% V d, 10% O p and 3% B p. Its inverse masses along x, y and z are 0.49, 0.87 and 0.47 per electron mass.
The net moment's size is 6.00 μB for the 24 atoms, with O -0.19 to 0.00 and V 1.32 to 1.42 in the atoms' spheres.
The relaxation and the bands in r²SCAN+rVV10 took 10266 s on 16 CPU cores (AMD EPYC), not counting earlier runs of it.
The bands nearest the valence top, in eV from it, for the up spin:
Γ: -1.11 -0.80 -0.79 -0.54 -0.49 -0.38 -0.25 -0.07 0.36 0.39 0.99 1.14 1.42 1.65 1.67 2.32
X: -1.14 -0.94 -0.86 -0.61 -0.47 -0.30 -0.21 0.00 0.26 0.42 1.06 1.06 1.39 1.65 1.68 2.45
Y: -1.85 -0.90 -0.78 -0.64 -0.54 -0.27 -0.25 -0.16 0.46 0.46 1.01 1.08 1.64 1.67 2.10 2.15
Z: -1.45 -1.14 -0.80 -0.62 -0.53 -0.43 -0.27 -0.17 0.52 0.60 0.99 1.14 1.41 1.67 1.67 2.37
R_2: -1.24 -1.07 -0.83 -0.80 -0.45 -0.30 -0.26 -0.19 0.52 0.53 0.99 1.06 1.55 1.64 2.02 2.28
T_2: -1.50 -1.26 -0.91 -0.65 -0.43 -0.34 -0.27 -0.17 0.50 0.56 0.98 1.05 1.60 1.61 2.05 2.39
U_2: -1.30 -1.08 -0.81 -0.67 -0.54 -0.39 -0.33 -0.03 0.50 0.57 1.05 1.07 1.34 1.67 1.68 2.48
V_2: -1.74 -0.90 -0.83 -0.76 -0.38 -0.33 -0.30 -0.12 0.45 0.49 1.00 1.08 1.62 1.67 1.95 2.28
0.5 of the way from Γ to X: -1.12 -0.97 -0.75 -0.61 -0.42 -0.35 -0.23 -0.04 0.31 0.41 1.01 1.11 1.40 1.65 1.67 2.37
0.5 of the way from Y to Γ: -1.71 -0.82 -0.78 -0.59 -0.49 -0.32 -0.24 -0.19 0.40 0.45 1.01 1.07 1.64 1.67 1.87 2.31
0.5 of the way from Γ to Z: -1.12 -1.04 -0.80 -0.59 -0.52 -0.41 -0.23 -0.12 0.45 0.50 1.00 1.14 1.40 1.66 1.67 2.34
0.5 of the way from R_2 to Γ: -1.59 -0.96 -0.78 -0.61 -0.41 -0.38 -0.24 -0.18 0.45 0.47 1.01 1.05 1.60 1.66 1.87 2.31
0.5 of the way from Γ to T_2: -1.60 -0.99 -0.82 -0.60 -0.41 -0.29 -0.26 -0.22 0.43 0.49 1.00 1.05 1.62 1.65 1.88 2.39
0.5 of the way from U_2 to Γ: -1.12 -1.04 -0.75 -0.62 -0.50 -0.39 -0.27 -0.04 0.43 0.49 1.02 1.11 1.38 1.65 1.68 2.35
0.5 of the way from Γ to V_2: -1.62 -0.96 -0.78 -0.68 -0.39 -0.29 -0.26 -0.17 0.38 0.46 0.98 1.08 1.62 1.67 1.87 2.33
The bands nearest the valence top, in eV from it, for the down spin:
Γ: -3.05 -2.96 -2.22 -2.03 -1.83 -1.81 -0.78 -0.55 0.77 1.38 1.51 1.82 2.28 2.42 2.46 2.48
X: -3.00 -3.00 -2.24 -2.08 -1.71 -1.55 -0.86 -0.55 0.81 1.35 1.52 1.90 2.10 2.28 2.29 2.63
Y: -2.96 -2.87 -2.44 -2.39 -2.33 -1.84 -1.68 -0.54 1.38 1.59 1.63 1.72 2.08 2.36 2.43 2.50
Z: -3.16 -2.88 -2.35 -2.22 -1.70 -1.37 -1.30 -0.73 0.74 1.40 1.63 1.90 2.24 2.33 2.53 2.54
R_2: -2.76 -2.65 -2.63 -2.47 -2.34 -1.69 -1.08 -0.93 1.47 1.62 1.70 1.82 1.91 2.32 2.41 2.54
T_2: -2.72 -2.64 -2.61 -2.47 -2.35 -1.63 -1.32 -1.07 1.55 1.61 1.62 1.72 2.12 2.39 2.47 2.48
U_2: -3.20 -3.18 -2.35 -2.23 -1.75 -1.23 -1.10 -0.70 0.77 1.46 1.60 1.86 2.20 2.30 2.40 2.62
V_2: -2.86 -2.85 -2.45 -2.39 -2.28 -1.65 -1.64 -0.57 1.53 1.58 1.61 1.77 1.89 2.24 2.27 2.54
0.5 of the way from Γ to X: -3.03 -2.98 -2.24 -2.05 -1.77 -1.67 -0.81 -0.56 0.79 1.36 1.51 1.86 2.18 2.34 2.39 2.59
0.5 of the way from Y to Γ: -3.06 -2.92 -2.32 -2.18 -1.94 -1.76 -1.54 -0.56 1.27 1.43 1.56 1.72 2.21 2.40 2.43 2.49
0.5 of the way from Γ to Z: -3.19 -2.94 -2.30 -2.13 -1.83 -1.60 -0.88 -0.71 0.75 1.39 1.56 1.86 2.25 2.44 2.48 2.52
0.5 of the way from R_2 to Γ: -2.98 -2.87 -2.34 -2.20 -1.84 -1.65 -1.39 -0.73 1.23 1.52 1.63 1.79 2.10 2.38 2.47 2.55
0.5 of the way from Γ to T_2: -2.96 -2.85 -2.33 -2.18 -1.92 -1.67 -1.42 -0.77 1.25 1.54 1.60 1.69 2.22 2.42 2.48 2.52
0.5 of the way from U_2 to Γ: -3.16 -3.08 -2.30 -2.13 -1.77 -1.54 -0.86 -0.69 0.78 1.38 1.56 1.87 2.17 2.39 2.41 2.61
0.5 of the way from Γ to V_2: -3.08 -2.95 -2.32 -2.17 -1.87 -1.72 -1.49 -0.59 1.28 1.40 1.56 1.77 2.15 2.27 2.36 2.55
The density of states per eV and atom, smeared by 0.1 eV, against the energy in eV from the valence top. An orbital's share counts only what lies in the atoms' spheres. Energies with no states are left out. Columns: total, B p, O p, S p, V d, up, down.
-8.0: 0.22 0.03 0.13 0.00 0.01 0.10 0.12
-7.8: 0.37 0.04 0.21 0.00 0.02 0.21 0.15
-7.6: 0.49 0.06 0.27 0.00 0.02 0.24 0.25
-7.4: 0.51 0.06 0.28 0.00 0.02 0.26 0.25
-7.2: 0.43 0.05 0.24 0.00 0.03 0.22 0.21
-7.0: 0.35 0.04 0.19 0.00 0.02 0.15 0.19
-6.8: 0.31 0.03 0.16 0.01 0.02 0.16 0.15
-6.6: 0.39 0.03 0.20 0.01 0.02 0.20 0.19
-6.4: 0.49 0.03 0.27 0.01 0.05 0.29 0.21
-6.2: 0.54 0.02 0.30 0.01 0.06 0.24 0.30
-6.0: 0.44 0.02 0.23 0.01 0.04 0.21 0.23
-5.8: 0.40 0.01 0.19 0.01 0.03 0.19 0.21
-5.6: 0.50 0.01 0.23 0.03 0.03 0.26 0.24
-5.4: 0.60 0.01 0.26 0.04 0.03 0.32 0.28
-5.2: 0.70 0.01 0.30 0.06 0.04 0.36 0.34
-5.0: 0.70 0.01 0.31 0.05 0.04 0.33 0.37
-4.8: 0.66 0.01 0.32 0.04 0.04 0.33 0.33
-4.6: 0.70 0.01 0.36 0.04 0.04 0.35 0.35
-4.4: 0.81 0.01 0.44 0.04 0.05 0.39 0.42
-4.2: 0.70 0.01 0.39 0.03 0.04 0.35 0.35
-4.0: 0.61 0.01 0.34 0.03 0.04 0.32 0.29
-3.8: 0.65 0.01 0.37 0.03 0.04 0.35 0.30
-3.6: 0.72 0.01 0.43 0.03 0.04 0.36 0.36
-3.4: 0.64 0.00 0.37 0.03 0.03 0.30 0.34
-3.2: 0.55 0.00 0.32 0.03 0.02 0.24 0.31
-3.0: 0.40 0.00 0.26 0.01 0.02 0.19 0.21
-2.8: 0.26 0.00 0.18 0.01 0.01 0.12 0.14
-2.6: 0.18 0.00 0.12 0.01 0.01 0.10 0.08
-2.4: 0.45 0.00 0.29 0.02 0.02 0.23 0.21
-2.2: 0.36 0.00 0.20 0.02 0.02 0.18 0.18
-2.0: 0.23 0.00 0.05 0.04 0.01 0.15 0.09
-1.8: 0.32 0.00 0.03 0.07 0.02 0.16 0.15
-1.6: 0.24 0.00 0.02 0.06 0.02 0.10 0.14
-1.4: 0.19 0.00 0.01 0.04 0.02 0.10 0.09
-1.2: 0.19 0.00 0.01 0.04 0.03 0.10 0.09
-1.0: 0.22 0.00 0.01 0.04 0.07 0.15 0.07
-0.8: 0.33 0.00 0.02 0.04 0.16 0.25 0.08
-0.6: 0.31 0.00 0.02 0.03 0.16 0.23 0.08
-0.4: 0.37 0.00 0.03 0.01 0.25 0.36 0.01
-0.2: 0.35 0.00 0.03 0.01 0.23 0.35 0.00
0.0: 0.06 0.00 0.00 0.00 0.04 0.06 0.00
0.2: 0.02 0.00 0.00 0.00 0.01 0.02 0.00
0.4: 0.22 0.00 0.02 0.00 0.16 0.22 0.00
0.6: 0.18 0.00 0.02 0.00 0.13 0.17 0.01
0.8: 0.06 0.00 0.01 0.01 0.02 0.03 0.03
1.0: 0.33 0.00 0.06 0.02 0.19 0.28 0.05
1.2: 0.15 0.00 0.02 0.01 0.09 0.11 0.04
1.4: 0.26 0.00 0.01 0.02 0.15 0.06 0.20
1.6: 0.63 0.00 0.07 0.02 0.41 0.32 0.30
1.8: 0.33 0.00 0.03 0.02 0.21 0.15 0.18
2.0: 0.20 0.00 0.01 0.02 0.10 0.08 0.12
2.2: 0.30 0.00 0.01 0.01 0.20 0.10 0.20
2.4: 0.52 0.01 0.04 0.01 0.36 0.20 0.33
2.6: 0.50 0.01 0.04 0.01 0.35 0.16 0.35
2.8: 0.50 0.01 0.03 0.01 0.33 0.20 0.30
3.0: 0.57 0.01 0.04 0.01 0.39 0.18 0.38
3.2: 0.68 0.01 0.06 0.02 0.46 0.22 0.46
3.4: 0.53 0.01 0.04 0.02 0.34 0.18 0.35
3.6: 0.39 0.01 0.03 0.03 0.20 0.15 0.24
3.8: 0.40 0.01 0.04 0.02 0.21 0.12 0.28
4.0: 0.38 0.01 0.04 0.02 0.19 0.14 0.24
4.2: 0.26 0.01 0.03 0.02 0.12 0.14 0.12
4.4: 0.23 0.01 0.03 0.02 0.07 0.15 0.07
4.6: 0.26 0.01 0.02 0.03 0.05 0.13 0.13
4.8: 0.21 0.01 0.02 0.02 0.07 0.02 0.19
5.0: 0.18 0.01 0.03 0.01 0.07 0.04 0.14
5.2: 0.23 0.03 0.04 0.01 0.06 0.12 0.11
5.4: 0.20 0.03 0.04 0.00 0.03 0.09 0.11
5.6: 0.22 0.02 0.05 0.00 0.03 0.11 0.11
5.8: 0.18 0.01 0.04 0.00 0.03 0.06 0.12
6.0: 0.12 0.02 0.02 0.00 0.01 0.06 0.06
6.2: 0.21 0.06 0.04 0.00 0.01 0.12 0.08
6.4: 0.13 0.03 0.02 0.00 0.01 0.03 0.10
6.6: 0.08 0.01 0.01 0.00 0.00 0.05 0.04
6.8: 0.18 0.02 0.02 0.00 0.01 0.11 0.07
7.0: 0.25 0.02 0.03 0.01 0.01 0.14 0.12
7.2: 0.26 0.02 0.03 0.01 0.01 0.13 0.13
7.4: 0.26 0.02 0.02 0.01 0.01 0.13 0.13
7.6: 0.24 0.02 0.02 0.01 0.01 0.11 0.13
7.8: 0.24 0.03 0.02 0.01 0.01 0.13 0.11
8.0: 0.25 0.03 0.02 0.01 0.01 0.12 0.13

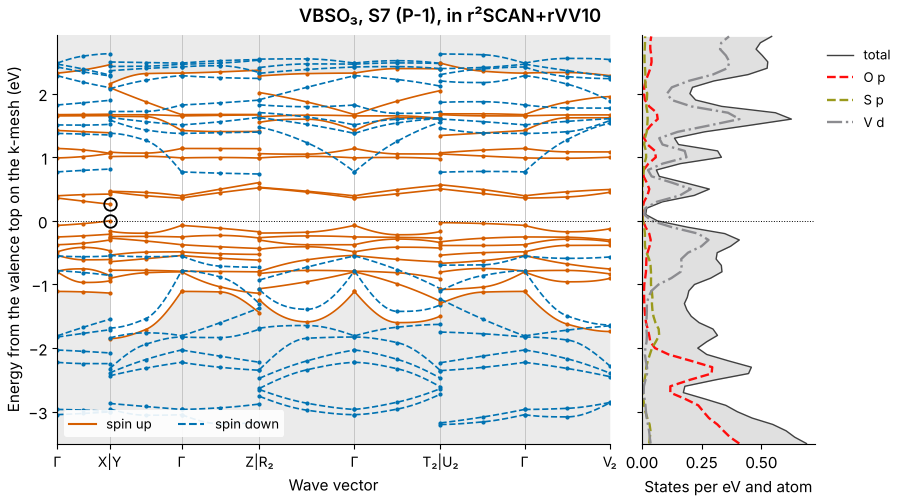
Bands and density of states of S7, in its cell of 24 atoms. The gap is 0.26 eV and direct. The valence top lies at X with most weight on V d, and the conduction bottom at X with most on V d. Dots are calculated levels and lines join them in order of energy; only 16 bands round the valence top were kept for each spin, and any others lie in the grey areas. Rings mark the band edges.

S9, an ordered state, has 48 atoms in the cell that was calculated.
Its relaxation, from the learned potential's structure, with the volume in Å³/atom, the pressure in GPa, the largest force in eV/Å and the energy in meV/atom above the last step's:
12.218 +1.93 1.205 +36.19
12.034 +2.82 1.246 +36.49
12.250 +1.28 0.925 +29.02
12.319 +0.16 1.040 +11.90
12.369 -0.74 0.932 +9.21
12.389 -0.54 1.712 +8.09
12.288 -0.08 0.657 +5.83
12.348 -0.81 0.640 +3.29
12.362 -0.65 0.736 +2.66
12.320 +0.45 0.889 +2.71
12.303 -0.20 0.306 +1.07
12.296 +0.12 0.267 +0.50
12.318 -0.02 0.139 +0.14
12.288 +0.07 0.133 +0.12
12.299 +0.05 0.150 +0.07
12.310 +0.04 0.056 +0.01
12.308 +0.04 0.048 0.00
12.302 +0.08 0.022 0.00
Relaxed:
P-1; a 6.019, b 9.736, c 10.837, α 108.5, β 90.4, γ 100.6
V 2i 0.139 0.967 0.280
V 2i 0.789 0.769 0.404
V 2i 0.624 0.453 0.783
V 2i 0.278 0.265 0.913
B 2i 0.711 0.200 0.556
B 2i 0.362 0.992 0.680
B 2i 0.217 0.705 0.055
B 2i 0.877 0.502 0.175
S 2i 0.079 0.126 0.153
S 2i 0.720 0.928 0.991
S 2i 0.491 0.600 0.658
S 2i 0.236 0.460 0.540
O 2i 0.451 0.725 0.385
O 2i 0.215 0.093 0.715
O 2i 0.821 0.888 0.562
O 2i 0.696 0.134 0.424
O 2i 0.892 0.189 0.627
O 2i 0.442 0.983 0.250
O 2i 0.938 0.212 0.887
O 2i 0.736 0.608 0.209
O 2i 0.320 0.398 0.059
O 2i 0.186 0.624 0.926
O 2i 0.402 0.700 0.127
O 2i 0.923 0.469 0.755
V has 5 or 6 S/O at 1.68–2.48 Å (uncounted ones from 2.23); B has 3 O at 1.34–1.42 Å; S–S contacts of 1.97–1.98 Å.
By those neighbours, the V polyhedra share corners and edges with one another and form chains; the B polyhedra share corners with one another and form isolated groups. All the bonds between cations and anions together form sheets.

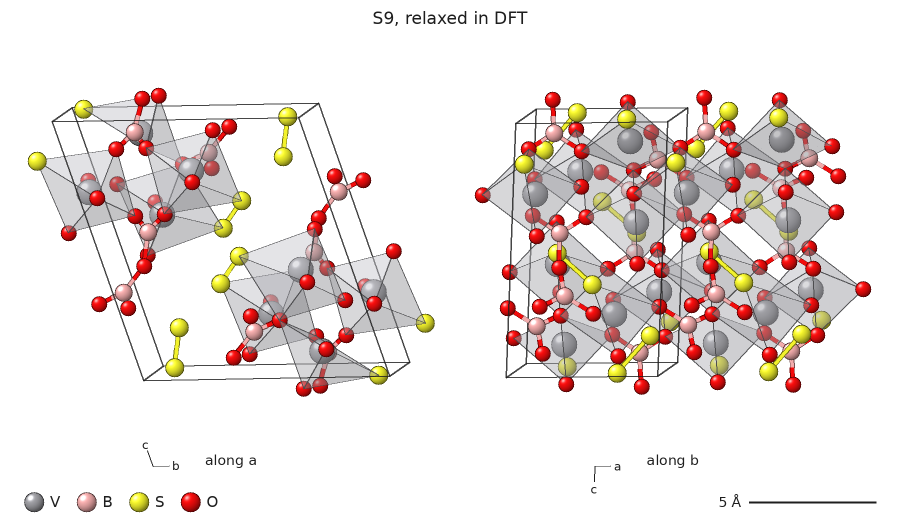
S9, relaxed in DFT, seen along a (left) and along b (right), with its conventional cell outlined. Polyhedra are drawn round V.

Volume 12.30 Å³/atom. Energy +7.7 meV/atom above DFT's lowest, where the learned potential had +8.9 above its own lowest of these.
On the final k-mesh, 4×3×3, the largest force is 0.034 eV/Å.
The gap is 0.42 eV, and the smallest direct one 0.43 eV.
The valence top lies at k = (0.500, 0.000, 0.000) in the calculated cell's axes in the up spin, and is 80% V d and 15% O p. Its inverse masses along x, y and z are 0.14, 0.10 and 0.35 per electron mass.
The conduction bottom lies at k = (0.000, -0.333, 0.333) in the calculated cell's axes in the up spin, and is 84% V d and 11% O p. Its inverse masses along x, y and z are 0.35, 0.05 and 0.25 per electron mass.
The net moment's size is 12.00 μB for the 48 atoms, with O -0.20 to 0.01 and V 1.34 to 1.41 in the atoms' spheres.
The relaxation and the bands in r²SCAN+rVV10 took 14668 s on 16 CPU cores (AMD EPYC), not counting earlier runs of it.
The density of states per eV and atom, smeared by 0.1 eV, against the energy in eV from the valence top. An orbital's share counts only what lies in the atoms' spheres. Energies with no states are left out. Columns: total, B p, O p, S p, V d, up, down.
-8.0: 0.23 0.03 0.13 0.00 0.01 0.12 0.12
-7.8: 0.30 0.04 0.17 0.00 0.02 0.16 0.13
-7.6: 0.45 0.06 0.25 0.00 0.02 0.23 0.22
-7.4: 0.48 0.06 0.27 0.00 0.02 0.24 0.24
-7.2: 0.47 0.06 0.26 0.00 0.02 0.24 0.22
-7.0: 0.40 0.05 0.23 0.00 0.03 0.19 0.21
-6.8: 0.29 0.03 0.16 0.00 0.02 0.14 0.15
-6.6: 0.37 0.03 0.19 0.01 0.02 0.19 0.18
-6.4: 0.36 0.03 0.19 0.01 0.03 0.20 0.17
-6.2: 0.52 0.02 0.28 0.01 0.06 0.29 0.23
-6.0: 0.55 0.02 0.30 0.01 0.06 0.25 0.30
-5.8: 0.42 0.02 0.20 0.02 0.03 0.19 0.23
-5.6: 0.47 0.01 0.21 0.03 0.03 0.23 0.24
-5.4: 0.58 0.01 0.26 0.04 0.04 0.31 0.27
-5.2: 0.67 0.01 0.28 0.05 0.04 0.34 0.32
-5.0: 0.69 0.01 0.30 0.05 0.04 0.33 0.36
-4.8: 0.68 0.01 0.32 0.05 0.04 0.34 0.34
-4.6: 0.66 0.01 0.34 0.03 0.04 0.33 0.33
-4.4: 0.71 0.01 0.39 0.03 0.04 0.35 0.36
-4.2: 0.74 0.01 0.41 0.03 0.05 0.37 0.37
-4.0: 0.70 0.01 0.39 0.03 0.04 0.36 0.34
-3.8: 0.65 0.01 0.37 0.03 0.04 0.32 0.32
-3.6: 0.67 0.01 0.41 0.02 0.04 0.34 0.33
-3.4: 0.59 0.00 0.36 0.02 0.03 0.28 0.31
-3.2: 0.51 0.00 0.29 0.03 0.02 0.25 0.25
-3.0: 0.52 0.00 0.29 0.03 0.02 0.24 0.28
-2.8: 0.38 0.00 0.24 0.02 0.01 0.18 0.20
-2.6: 0.21 0.00 0.15 0.01 0.01 0.10 0.11
-2.4: 0.27 0.00 0.19 0.00 0.01 0.15 0.12
-2.2: 0.38 0.00 0.25 0.01 0.02 0.20 0.18
-2.0: 0.37 0.00 0.15 0.04 0.02 0.21 0.16
-1.8: 0.35 0.00 0.05 0.07 0.02 0.19 0.16
-1.6: 0.35 0.00 0.03 0.08 0.02 0.16 0.18
-1.4: 0.27 0.00 0.02 0.07 0.02 0.11 0.16
-1.2: 0.14 0.00 0.01 0.03 0.02 0.07 0.08
-1.0: 0.15 0.00 0.01 0.03 0.04 0.10 0.05
-0.8: 0.23 0.00 0.01 0.03 0.10 0.17 0.06
-0.6: 0.31 0.00 0.02 0.03 0.17 0.24 0.07
-0.4: 0.35 0.00 0.02 0.02 0.22 0.32 0.03
-0.2: 0.36 0.00 0.03 0.01 0.25 0.36 0.00
0.0: 0.21 0.00 0.02 0.00 0.14 0.21 0.00
0.2: 0.01 0.00 0.00 0.00 0.01 0.01 0.00
0.4: 0.08 0.00 0.01 0.00 0.06 0.08 0.00
0.6: 0.21 0.00 0.02 0.00 0.15 0.21 0.00
0.8: 0.12 0.00 0.01 0.00 0.08 0.12 0.00
1.0: 0.16 0.00 0.02 0.02 0.08 0.10 0.06
1.2: 0.36 0.00 0.05 0.03 0.18 0.24 0.11
1.4: 0.19 0.00 0.02 0.01 0.11 0.11 0.08
1.6: 0.43 0.00 0.05 0.01 0.28 0.28 0.15
1.8: 0.44 0.00 0.04 0.02 0.27 0.22 0.22
2.0: 0.33 0.00 0.02 0.03 0.19 0.09 0.24
2.2: 0.34 0.00 0.02 0.01 0.22 0.12 0.22
2.4: 0.40 0.00 0.02 0.01 0.27 0.11 0.30
2.6: 0.45 0.01 0.03 0.01 0.31 0.15 0.31
2.8: 0.51 0.01 0.03 0.01 0.34 0.22 0.29
3.0: 0.53 0.01 0.04 0.02 0.35 0.21 0.32
3.2: 0.58 0.01 0.05 0.01 0.39 0.18 0.40
3.4: 0.64 0.01 0.05 0.02 0.41 0.23 0.40
3.6: 0.50 0.01 0.04 0.03 0.28 0.19 0.31
3.8: 0.34 0.01 0.03 0.02 0.19 0.06 0.28
4.0: 0.38 0.01 0.04 0.02 0.21 0.08 0.30
4.2: 0.33 0.01 0.04 0.02 0.16 0.17 0.16
4.4: 0.20 0.01 0.02 0.02 0.07 0.16 0.04
4.6: 0.26 0.01 0.02 0.03 0.07 0.14 0.12
4.8: 0.26 0.02 0.03 0.03 0.08 0.08 0.18
5.0: 0.16 0.01 0.02 0.01 0.07 0.01 0.15
5.2: 0.19 0.02 0.03 0.00 0.06 0.08 0.11
5.4: 0.21 0.03 0.04 0.00 0.04 0.11 0.11
5.6: 0.26 0.03 0.05 0.00 0.03 0.14 0.12
5.8: 0.20 0.02 0.04 0.00 0.03 0.08 0.13
6.0: 0.14 0.03 0.03 0.00 0.02 0.06 0.08
6.2: 0.18 0.05 0.03 0.00 0.02 0.10 0.08
6.4: 0.15 0.04 0.03 0.00 0.01 0.06 0.09
6.6: 0.13 0.02 0.02 0.00 0.01 0.06 0.07
6.8: 0.19 0.02 0.02 0.00 0.01 0.11 0.08
7.0: 0.24 0.02 0.03 0.01 0.01 0.13 0.11
7.2: 0.29 0.03 0.03 0.01 0.01 0.15 0.14
7.4: 0.26 0.03 0.03 0.01 0.01 0.13 0.14

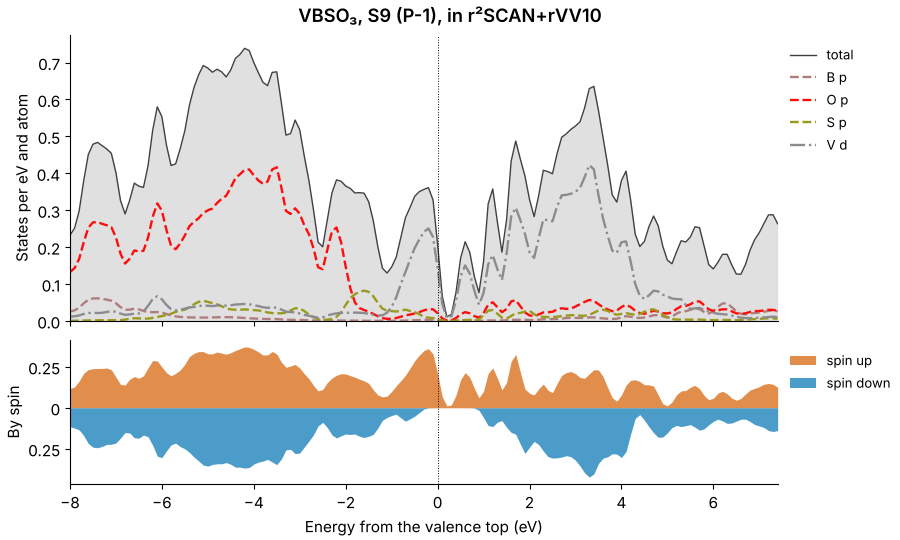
Density of states of S9, smeared by 0.1 eV. The gap on the k-mesh is 0.42 eV. The valence top has most weight on V d, and the conduction bottom on V d. No bands along a path were calculated for this cell of 48 atoms.
